# The electronic structure of Pd2SCl6, state by state

The nominal charges in Pd2SCl6 are Pd +4, S -2 and Cl -1. A search with a learned interatomic potential found its low states, of which a few were chosen to stand for the rest. The states were relaxed in DFT (VASP 6.6.1, r²SCAN+rVV10, PAW, a cutoff of 600 eV, no spin-orbit coupling and no U), keeping their symmetry. They were picked by the potential's energies, as the lowest states of the close polymorphs and of some unlike ones, so some low states are left out. The relaxations used a coarser k-mesh than the final energies and bands. Spins started parallel, so other magnetic orders weren't tried here. A structure is given by its space group, its conventional cell in Å and degrees, and one atom of each site, with its Wyckoff position and fractional coordinates. Wave vectors and meshes refer to the primitive cell that was calculated, which isn't always the one printed. An atom's neighbours are those within 1.2 times the distance of its nearest, with each distance scaled by the two atoms' covalent radii, and any within the sum of those radii.

S1, an ordered state, has 18 atoms in the cell that was calculated.
Its relaxation, from the learned potential's structure, with the volume in Å³/atom, the pressure in GPa, the largest force in eV/Å and the energy in meV/atom above the last step's:
25.401 +0.96 0.321 +2.03
25.913 +0.72 0.323 +2.06
25.567 +0.10 0.024 +0.04
25.575 +0.12 0.008 0.00
Relaxed:
P-1; a 7.480, b 7.834, c 8.064, α 98.8, β 97.5, γ 94.8
Pd 2i 0.156 0.676 0.712
Pd 1d 0.500 0.000 0.000
Pd 1a 0.000 0.000 0.000
S 2i 0.803 0.602 0.296
Cl 2i 0.452 0.349 0.668
Cl 2i 0.144 0.439 0.331
Cl 2i 0.209 0.389 0.958
Cl 2i 0.746 0.123 0.897
Cl 2i 0.931 0.042 0.275
Cl 2i 0.460 0.786 0.762
Pd has 4 S/Cl at 2.22–2.35 Å; S–Cl contacts of 2.02–2.05 Å.
By those neighbours, the Pd polyhedra share corners with one another and form chains. All the bonds between cations and anions together form isolated groups and chains.

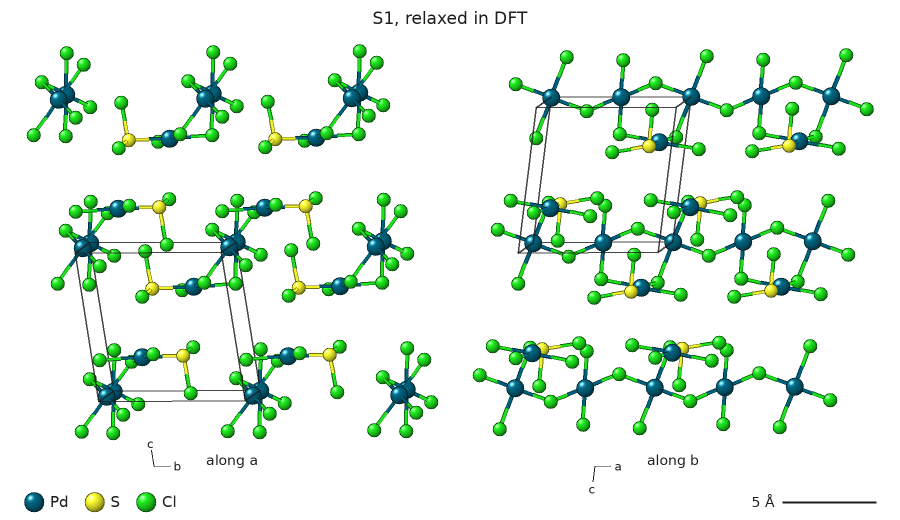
S1, relaxed in DFT, seen along a (left) and along b (right), with its conventional cell outlined.

Volume 25.57 Å³/atom. Energy +0.6 meV/atom above DFT's lowest, where the learned potential had 0.0 above its own lowest of these.
On the final k-mesh, 3×3×3, the largest force is 0.040 eV/Å.
The gap is 1.52 eV, and the smallest direct one 1.53 eV.
The valence top lies at Γ, and is 74% Pd d and 21% Cl p. Its inverse masses along x, y and z are 0.01, 0.46 and 0.35 per electron mass.
The conduction bottom lies at k = (0.000, 0.333, 0.333) in the calculated cell's axes, and is 70% Pd d, 25% Cl p and 3% Cl s. Its inverse masses along x, y and z are 0.06, 0.21 and 0.17 per electron mass.
The relaxation and the bands in r²SCAN+rVV10 took 1205 s on 16 CPU cores (AMD EPYC).
In our DFT code, on that code's own k-mesh, r²SCAN without rVV10 gives a gap of 1.53 eV and the hybrid with 21.8% exact exchange 3.40 eV. That share is 1/ε∞, with ε∞ = 4.60 from r²SCAN's linear response for S2, since this one's own ε∞ wasn't calculated. Adding the shift gives 3.39 eV.
The bands nearest the valence top, in eV from it:
Γ: -0.81 -0.69 -0.54 -0.42 -0.35 -0.32 -0.27 0.00 1.58 1.68 1.74 2.12 3.11 3.14 3.20 3.39
X: -0.70 -0.58 -0.53 -0.49 -0.32 -0.26 -0.23 -0.17 1.53 1.90 1.95 2.12 3.13 3.14 3.24 3.37
Y: -0.80 -0.73 -0.58 -0.54 -0.47 -0.27 -0.20 -0.01 1.52 1.66 1.84 1.87 2.94 2.98 3.20 3.34
Z: -0.59 -0.57 -0.54 -0.38 -0.33 -0.25 -0.22 -0.17 1.57 1.76 1.79 2.05 2.56 2.77 3.19 3.24
R_2: -0.70 -0.65 -0.62 -0.52 -0.37 -0.24 -0.16 -0.13 1.65 1.67 2.08 2.11 2.53 2.65 2.96 3.13
T_2: -0.82 -0.62 -0.57 -0.55 -0.40 -0.27 -0.13 -0.11 1.61 1.64 1.86 1.86 2.58 2.69 2.98 3.15
U_2: -0.61 -0.56 -0.53 -0.45 -0.30 -0.27 -0.23 -0.07 1.53 1.95 1.97 2.19 2.61 2.74 3.15 3.27
V_2: -0.78 -0.60 -0.56 -0.55 -0.41 -0.34 -0.17 -0.14 1.54 1.67 2.07 2.10 2.92 2.96 3.19 3.32
0.5 of the way from Γ to X: -0.74 -0.64 -0.53 -0.47 -0.40 -0.27 -0.22 -0.08 1.54 1.75 1.91 2.10 3.12 3.14 3.22 3.38
0.5 of the way from Y to Γ: -0.80 -0.65 -0.55 -0.47 -0.41 -0.28 -0.25 -0.01 1.54 1.68 1.78 2.00 3.04 3.06 3.18 3.36
0.5 of the way from Γ to Z: -0.73 -0.64 -0.53 -0.41 -0.36 -0.28 -0.24 -0.06 1.58 1.72 1.76 2.08 2.85 2.99 3.19 3.27
0.5 of the way from R_2 to Γ: -0.71 -0.63 -0.55 -0.49 -0.41 -0.25 -0.16 -0.08 1.58 1.71 1.94 2.08 2.84 2.90 3.07 3.25
0.5 of the way from Γ to T_2: -0.77 -0.66 -0.54 -0.43 -0.40 -0.27 -0.22 -0.04 1.55 1.71 1.81 1.99 2.85 2.91 3.08 3.26
0.5 of the way from U_2 to Γ: -0.66 -0.65 -0.54 -0.42 -0.39 -0.27 -0.24 -0.04 1.56 1.79 1.91 2.13 2.86 2.98 3.18 3.28
0.5 of the way from Γ to V_2: -0.70 -0.68 -0.55 -0.47 -0.43 -0.29 -0.25 -0.04 1.52 1.77 1.88 2.03 3.04 3.06 3.19 3.35
The density of states per eV and atom, smeared by 0.1 eV, against the energy in eV from the valence top. An orbital's share counts only what lies in the atoms' spheres. Energies with no states are left out. Columns: total, S p, Cl p, Pd d.
-7.0: 0.02 0.00 0.00 0.00
-6.8: 0.52 0.06 0.12 0.01
-6.6: 0.61 0.07 0.13 0.02
-6.4: 0.68 0.09 0.12 0.06
-6.2: 0.38 0.05 0.06 0.03
-6.0: 0.02 0.00 0.00 0.00
-5.8: 0.17 0.00 0.04 0.03
-5.6: 0.55 0.03 0.12 0.08
-5.4: 0.87 0.04 0.18 0.17
-5.2: 0.65 0.04 0.12 0.14
-5.0: 0.70 0.01 0.17 0.16
-4.8: 1.10 0.01 0.28 0.23
-4.6: 0.55 0.00 0.14 0.12
-4.4: 0.34 0.00 0.09 0.05
-4.2: 0.51 0.00 0.14 0.07
-4.0: 0.87 0.01 0.24 0.15
-3.8: 1.13 0.01 0.32 0.18
-3.6: 1.07 0.01 0.30 0.18
-3.4: 0.92 0.00 0.27 0.15
-3.2: 0.97 0.00 0.30 0.15
-3.0: 0.91 0.00 0.30 0.12
-2.8: 1.08 0.00 0.37 0.12
-2.6: 1.07 0.00 0.36 0.15
-2.4: 1.04 0.01 0.33 0.18
-2.2: 1.27 0.01 0.40 0.26
-2.0: 0.96 0.01 0.29 0.21
-1.8: 0.82 0.01 0.24 0.20
-1.6: 1.32 0.02 0.30 0.49
-1.4: 1.19 0.02 0.21 0.55
-1.2: 1.39 0.02 0.25 0.65
-1.0: 1.55 0.02 0.27 0.75
-0.8: 0.73 0.01 0.12 0.37
-0.6: 1.37 0.00 0.21 0.74
-0.4: 1.21 0.00 0.17 0.68
-0.2: 1.07 0.01 0.17 0.56
0.0: 0.38 0.01 0.06 0.19
0.2: 0.01 0.00 0.00 0.01
1.4: 0.15 0.00 0.03 0.08
1.6: 0.56 0.00 0.11 0.27
1.8: 0.64 0.02 0.12 0.29
2.0: 0.67 0.03 0.13 0.28
2.2: 0.19 0.01 0.04 0.08
2.4: 0.01 0.00 0.00 0.00
2.6: 0.19 0.03 0.04 0.01
2.8: 0.51 0.08 0.11 0.02
3.0: 0.59 0.10 0.12 0.03
3.2: 0.70 0.12 0.15 0.04
3.4: 0.22 0.04 0.05 0.01
3.6: 0.01 0.00 0.00 0.00
5.4: 0.02 0.00 0.00 0.00
5.6: 0.02 0.00 0.00 0.00
5.8: 0.11 0.00 0.01 0.01
6.0: 0.13 0.00 0.01 0.01
6.2: 0.31 0.00 0.02 0.01
6.4: 0.38 0.00 0.02 0.01
6.6: 0.53 0.00 0.03 0.01
6.8: 0.53 0.00 0.03 0.01
7.0: 0.58 0.00 0.04 0.02
7.2: 0.48 0.00 0.03 0.01
7.4: 0.64 0.00 0.05 0.02
7.6: 0.71 0.00 0.05 0.02
7.8: 0.56 0.00 0.04 0.01
8.0: 0.33 0.00 0.02 0.01
8.2: 0.34 0.00 0.02 0.01
8.4: 0.46 0.00 0.02 0.01
8.6: 0.48 0.00 0.02 0.01

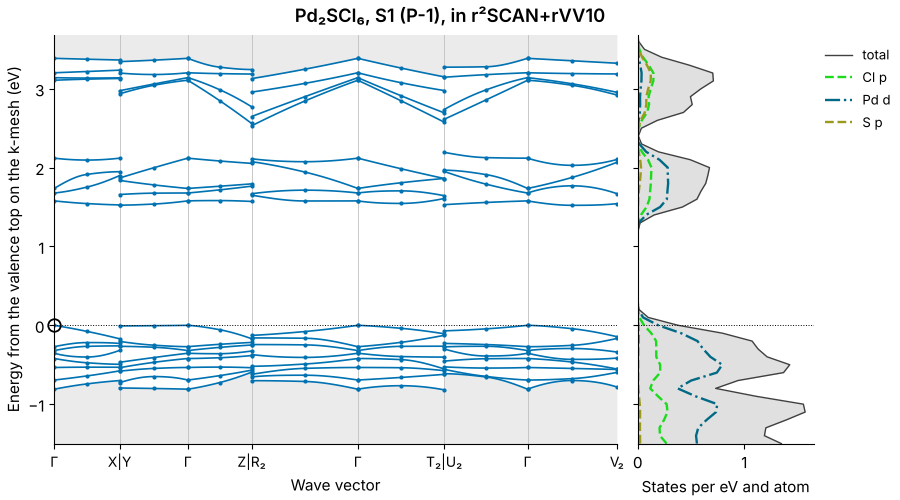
Bands and density of states of S1, in its cell of 18 atoms. The gap is 1.52 eV and indirect. The valence top lies at Γ with most weight on Pd d, and the conduction bottom at k = (0.00, 0.33, 0.33) in the calculated cell's axes with most on Pd d. Dots are calculated levels and lines join them in order of energy; only 16 bands round the valence top were kept, and any others lie in the grey areas. A ring marks the valence top.

S11, an ordered state of polymorph S16, has 36 atoms in the cell that was calculated.
Its relaxation, from the learned potential's structure, with the volume in Å³/atom, the pressure in GPa, the largest force in eV/Å and the energy in meV/atom above the last step's:
25.304 +0.92 0.418 +2.83
25.813 +0.65 0.415 +3.41
25.128 +0.18 0.067 +0.09
25.146 +0.14 0.028 0.00
Relaxed:
P1; a 6.644, b 10.771, c 13.041, α 88.9, β 77.7, γ 83.1
Pd 0.178 0.975 0.514
Pd 0.999 0.066 0.258
Pd 0.015 0.963 0.791
Pd 0.680 0.974 0.513
Pd 0.204 0.492 0.010
Pd 0.976 0.659 0.725
Pd 0.040 0.367 0.306
Pd 0.703 0.492 0.013
S 0.732 0.985 0.225
S 0.287 0.049 0.815
S 0.710 0.565 0.708
S 0.318 0.460 0.303
Cl 0.239 0.237 0.809
Cl 0.281 0.011 0.969
Cl 0.763 0.241 0.325
Cl 0.260 0.177 0.298
Cl 0.738 0.039 0.073
Cl 0.792 0.798 0.214
Cl 0.477 0.840 0.457
Cl 0.771 0.127 0.854
Cl 0.387 0.118 0.550
Cl 0.878 0.110 0.570
Cl 0.973 0.830 0.477
Cl 0.251 0.910 0.188
Cl 0.284 0.640 0.256
Cl 0.297 0.480 0.460
Cl 0.748 0.845 0.766
Cl 0.246 0.783 0.736
Cl 0.749 0.546 0.550
Cl 0.744 0.384 0.755
Cl 0.468 0.347 0.042
Cl 0.807 0.541 0.313
Cl 0.448 0.630 0.960
Cl 0.937 0.638 0.982
Cl 0.960 0.355 0.061
Cl 0.219 0.488 0.695
Pd has 4 S/Cl at 2.20–2.39 Å; S–Cl contacts of 2.00–2.04 Å.
By those neighbours, the Pd polyhedra share edges with one another and form isolated groups and chains. All the bonds between cations and anions together form isolated groups and chains.

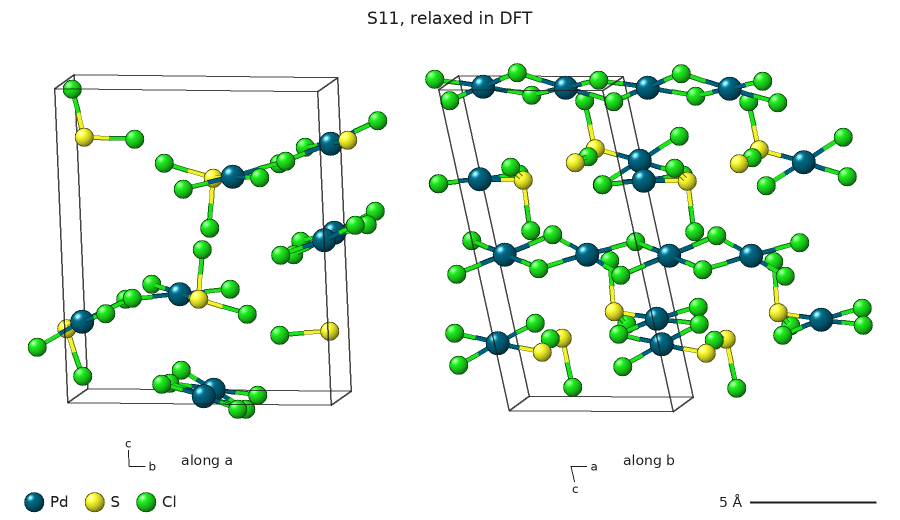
S11, relaxed in DFT, seen along a (left) and along b (right), with its conventional cell outlined.

Volume 25.15 Å³/atom. Energy +15.3 meV/atom above DFT's lowest, where the learned potential had +6.8 above its own lowest of these.
On the final k-mesh, 4×2×2, the largest force is 0.022 eV/Å.
The gap is 1.23 eV, and the smallest direct one 1.31 eV.
The valence top lies at k = (0.000, 0.500, 0.500) in the calculated cell's axes, and is 72% Pd d and 25% Cl p. Its inverse masses along x, y and z are 0.42, 0.12 and 0.26 per electron mass.
The conduction bottom lies at k = (0.500, 0.500, 0.500) in the calculated cell's axes, and is 72% Pd d and 26% Cl p. Its inverse masses along x, y and z are -0.51, 0.04 and 0.00 per electron mass.
The relaxation and the bands in r²SCAN+rVV10 took 3716 s on 16 CPU cores (AMD EPYC).
In our DFT code, on that code's own k-mesh, r²SCAN without rVV10 gives a gap of 1.32 eV and the hybrid with 21.8% exact exchange 3.26 eV. That share is 1/ε∞, with ε∞ = 4.60 from r²SCAN's linear response for S2, since this one's own ε∞ wasn't calculated. Adding the shift gives 3.17 eV.
The density of states per eV and atom, smeared by 0.1 eV, against the energy in eV from the valence top. An orbital's share counts only what lies in the atoms' spheres. Energies with no states are left out. Columns: total, S p, Cl p, Pd d.
-6.8: 0.17 0.02 0.04 0.01
-6.6: 0.78 0.09 0.18 0.02
-6.4: 0.51 0.06 0.10 0.03
-6.2: 0.52 0.07 0.08 0.05
-6.0: 0.26 0.03 0.04 0.03
-5.8: 0.16 0.00 0.04 0.03
-5.6: 0.43 0.01 0.10 0.07
-5.4: 0.94 0.03 0.20 0.20
-5.2: 0.91 0.04 0.18 0.23
-5.0: 0.54 0.02 0.13 0.11
-4.8: 0.41 0.01 0.10 0.09
-4.6: 0.86 0.01 0.21 0.20
-4.4: 0.64 0.01 0.17 0.10
-4.2: 0.59 0.01 0.17 0.06
-4.0: 0.45 0.01 0.12 0.07
-3.8: 1.03 0.00 0.28 0.18
-3.6: 0.90 0.00 0.26 0.14
-3.4: 0.94 0.00 0.28 0.15
-3.2: 1.24 0.00 0.37 0.20
-3.0: 1.14 0.00 0.34 0.19
-2.8: 1.12 0.00 0.36 0.17
-2.6: 1.10 0.01 0.38 0.13
-2.4: 1.17 0.00 0.42 0.14
-2.2: 1.25 0.00 0.39 0.25
-2.0: 1.02 0.01 0.27 0.31
-1.8: 0.91 0.01 0.25 0.27
-1.6: 0.78 0.01 0.14 0.37
-1.4: 1.30 0.02 0.21 0.63
-1.2: 1.28 0.02 0.20 0.65
-1.0: 0.88 0.02 0.16 0.41
-0.8: 1.07 0.01 0.18 0.49
-0.6: 1.55 0.02 0.27 0.72
-0.4: 1.22 0.02 0.22 0.57
-0.2: 1.43 0.02 0.26 0.69
0.0: 0.50 0.01 0.09 0.25
0.2: 0.01 0.00 0.00 0.01
1.0: 0.01 0.00 0.00 0.00
1.2: 0.17 0.00 0.03 0.09
1.4: 0.29 0.00 0.06 0.14
1.6: 0.34 0.00 0.07 0.17
1.8: 0.52 0.02 0.10 0.23
2.0: 0.49 0.02 0.09 0.21
2.2: 0.33 0.02 0.06 0.13
2.4: 0.07 0.00 0.01 0.03
2.6: 0.01 0.00 0.00 0.00
2.8: 0.38 0.05 0.08 0.02
3.0: 0.69 0.10 0.15 0.03
3.2: 0.54 0.08 0.11 0.03
3.4: 0.54 0.09 0.11 0.03
3.6: 0.06 0.01 0.01 0.00
5.4: 0.01 0.00 0.00 0.00
5.6: 0.01 0.00 0.00 0.00
5.8: 0.05 0.00 0.00 0.00
6.0: 0.16 0.00 0.01 0.01
6.2: 0.42 0.01 0.03 0.01
6.4: 0.43 0.01 0.03 0.01
6.6: 0.46 0.00 0.03 0.01
6.8: 0.56 0.00 0.04 0.01
7.0: 0.71 0.01 0.05 0.02
7.2: 0.52 0.01 0.04 0.01
7.4: 0.28 0.00 0.02 0.01
7.6: 0.20 0.00 0.01 0.00
7.8: 0.34 0.00 0.02 0.00
8.0: 0.37 0.00 0.02 0.00
8.2: 0.42 0.00 0.02 0.01
8.4: 0.53 0.00 0.03 0.01
8.6: 0.54 0.00 0.03 0.01

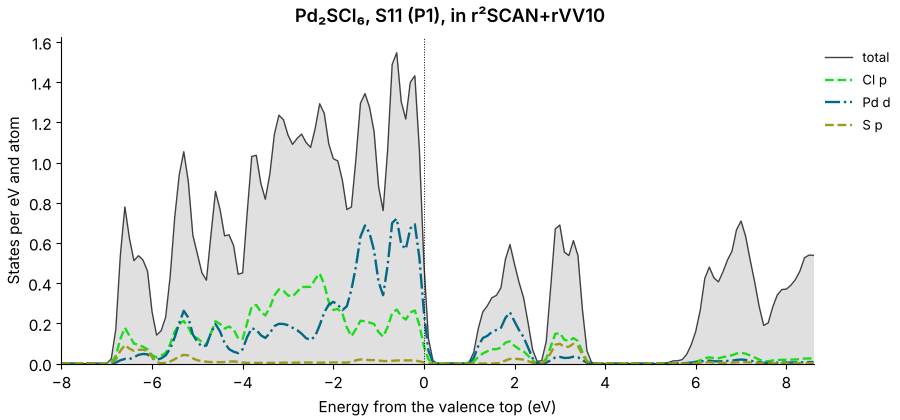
Density of states of S11, smeared by 0.1 eV. The gap on the k-mesh is 1.23 eV. The valence top has most weight on Pd d, and the conduction bottom on Pd d. No bands along a path were calculated for this cell of 36 atoms.

S16, an ordered state, has 36 atoms in the cell that was calculated.
Its relaxation, from the learned potential's structure, with the volume in Å³/atom, the pressure in GPa, the largest force in eV/Å and the energy in meV/atom above the last step's:
25.402 +0.92 0.416 +2.77
25.913 +0.65 0.410 +3.32
25.249 +0.17 0.050 +0.05
25.255 +0.16 0.012 +0.01
25.365 +0.04 0.027 0.00
Relaxed:
P1; a 6.664, b 10.826, c 12.981, α 88.3, β 79.4, γ 82.8
Pd 0.757 0.254 0.252
Pd 0.495 0.295 0.981
Pd 0.498 0.200 0.516
Pd 0.259 0.254 0.249
Pd 0.252 0.751 0.752
Pd 0.459 0.898 0.461
Pd 0.534 0.597 0.039
Pd 0.754 0.751 0.749
S 0.767 0.283 0.546
S 0.225 0.212 0.953
S 0.801 0.691 0.053
S 0.190 0.805 0.450
Cl 0.740 0.135 0.919
Cl 0.252 0.359 0.579
Cl 0.519 0.609 0.788
Cl 0.466 0.398 0.288
Cl 0.050 0.112 0.214
Cl 0.989 0.893 0.710
Cl 0.714 0.469 0.546
Cl 0.276 0.025 0.956
Cl 0.235 0.086 0.482
Cl 0.765 0.236 0.700
Cl 0.226 0.255 0.799
Cl 0.759 0.410 0.013
Cl 0.697 0.726 0.446
Cl 0.294 0.769 0.058
Cl 0.966 0.394 0.293
Cl 0.016 0.610 0.793
Cl 0.488 0.893 0.711
Cl 0.552 0.113 0.208
Cl 0.768 0.870 0.002
Cl 0.223 0.625 0.500
Cl 0.264 0.474 0.035
Cl 0.765 0.712 0.211
Cl 0.222 0.784 0.293
Cl 0.730 0.022 0.461
Pd has 4 S/Cl at 2.20–2.38 Å; S–Cl contacts of 2.01–2.04 Å.
By those neighbours, the Pd polyhedra share edges with one another and form isolated groups and chains. All the bonds between cations and anions together form isolated groups and chains.

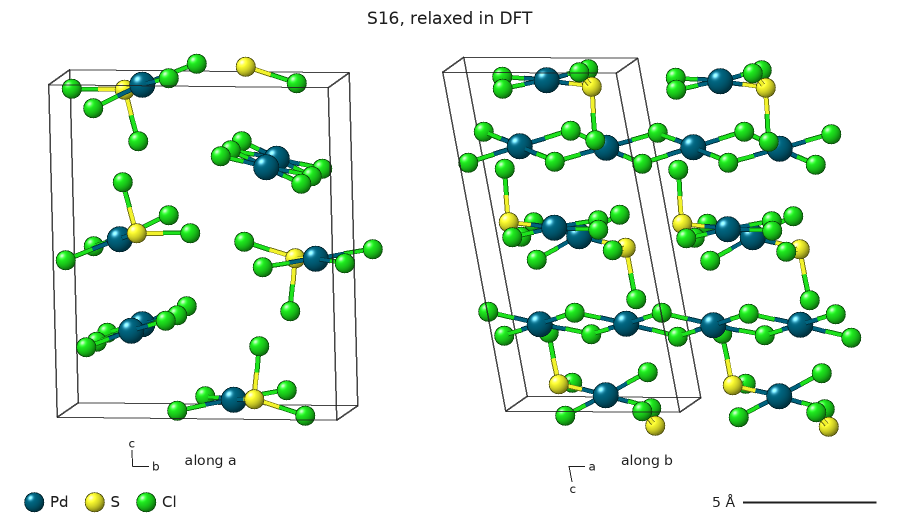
S16, relaxed in DFT, seen along a (left) and along b (right), with its conventional cell outlined.

Volume 25.36 Å³/atom. Energy +16.0 meV/atom above DFT's lowest, where the learned potential had +7.1 above its own lowest of these.
On the final k-mesh, 4×2×2, the largest force is 0.030 eV/Å.
The gap is 1.19 eV, and the smallest direct one 1.27 eV.
The valence top lies at k = (0.000, 0.500, 0.500) in the calculated cell's axes, and is 74% Pd d and 23% Cl p. Its inverse masses along x, y and z are 0.38, 0.17 and 0.35 per electron mass.
The conduction bottom lies at k = (0.500, 0.500, 0.500) in the calculated cell's axes, and is 72% Pd d and 26% Cl p. Its inverse masses along x, y and z are -0.50, 0.03 and 0.00 per electron mass.
The relaxation and the bands in r²SCAN+rVV10 took 1875 s on 16 CPU cores (AMD EPYC).
In our DFT code, on that code's own k-mesh, r²SCAN without rVV10 gives a gap of 1.28 eV and the hybrid with 21.8% exact exchange 3.25 eV. That share is 1/ε∞, with ε∞ = 4.60 from r²SCAN's linear response for S2, since this one's own ε∞ wasn't calculated. Adding the shift gives 3.16 eV.
The density of states per eV and atom, smeared by 0.1 eV, against the energy in eV from the valence top. An orbital's share counts only what lies in the atoms' spheres. Energies with no states are left out. Columns: total, S p, Cl p, Pd d.
-6.8: 0.26 0.03 0.06 0.01
-6.6: 0.75 0.09 0.17 0.02
-6.4: 0.54 0.07 0.10 0.04
-6.2: 0.50 0.07 0.08 0.05
-6.0: 0.20 0.02 0.03 0.02
-5.8: 0.17 0.00 0.04 0.03
-5.6: 0.48 0.01 0.11 0.08
-5.4: 1.00 0.04 0.21 0.22
-5.2: 0.84 0.04 0.17 0.21
-5.0: 0.52 0.02 0.12 0.10
-4.8: 0.47 0.01 0.11 0.11
-4.6: 0.83 0.01 0.21 0.19
-4.4: 0.64 0.01 0.18 0.10
-4.2: 0.56 0.01 0.16 0.06
-4.0: 0.43 0.00 0.12 0.07
-3.8: 1.08 0.00 0.30 0.19
-3.6: 0.98 0.00 0.28 0.16
-3.4: 0.95 0.00 0.28 0.15
-3.2: 1.27 0.00 0.38 0.21
-3.0: 1.13 0.00 0.34 0.19
-2.8: 1.12 0.01 0.37 0.15
-2.6: 1.10 0.01 0.39 0.12
-2.4: 1.23 0.00 0.44 0.15
-2.2: 1.18 0.00 0.36 0.26
-2.0: 1.00 0.01 0.26 0.30
-1.8: 0.87 0.00 0.24 0.26
-1.6: 0.80 0.01 0.13 0.39
-1.4: 1.33 0.02 0.22 0.66
-1.2: 1.30 0.02 0.21 0.66
-1.0: 0.79 0.01 0.14 0.37
-0.8: 1.19 0.01 0.21 0.55
-0.6: 1.47 0.02 0.25 0.69
-0.4: 1.19 0.02 0.21 0.56
-0.2: 1.38 0.01 0.25 0.68
0.0: 0.42 0.00 0.07 0.22
0.2: 0.01 0.00 0.00 0.01
1.0: 0.02 0.00 0.00 0.01
1.2: 0.22 0.00 0.04 0.11
1.4: 0.29 0.00 0.06 0.14
1.6: 0.34 0.00 0.07 0.17
1.8: 0.58 0.02 0.11 0.25
2.0: 0.45 0.02 0.08 0.19
2.2: 0.28 0.02 0.05 0.11
2.4: 0.05 0.00 0.01 0.02
2.6: 0.03 0.00 0.01 0.00
2.8: 0.52 0.07 0.11 0.02
3.0: 0.62 0.09 0.14 0.03
3.2: 0.55 0.09 0.11 0.03
3.4: 0.47 0.08 0.10 0.03
3.6: 0.04 0.01 0.01 0.00
5.4: 0.01 0.00 0.00 0.00
5.6: 0.01 0.00 0.00 0.00
5.8: 0.06 0.00 0.00 0.00
6.0: 0.17 0.00 0.01 0.01
6.2: 0.43 0.01 0.03 0.01
6.4: 0.41 0.01 0.03 0.01
6.6: 0.43 0.00 0.03 0.01
6.8: 0.64 0.01 0.05 0.02
7.0: 0.67 0.01 0.05 0.02
7.2: 0.47 0.01 0.04 0.01
7.4: 0.30 0.00 0.02 0.01
7.6: 0.29 0.00 0.02 0.00
7.8: 0.34 0.00 0.02 0.00
8.0: 0.38 0.00 0.02 0.00
8.2: 0.45 0.00 0.02 0.01
8.4: 0.56 0.00 0.03 0.01

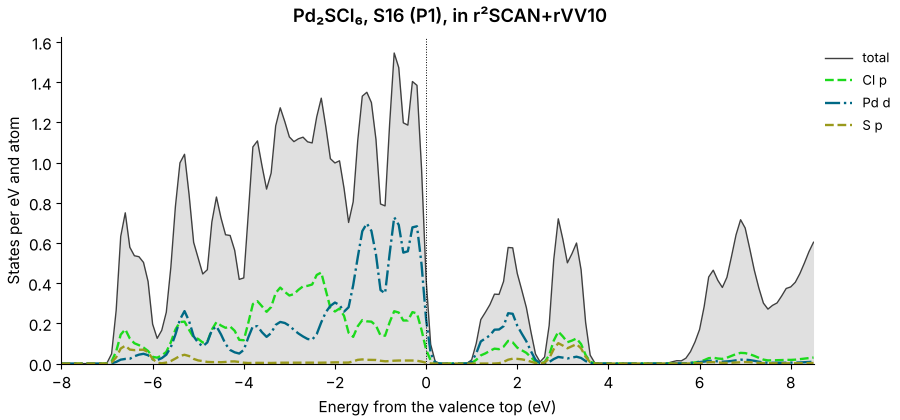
Density of states of S16, smeared by 0.1 eV. The gap on the k-mesh is 1.19 eV. The valence top has most weight on Pd d, and the conduction bottom on Pd d. No bands along a path were calculated for this cell of 36 atoms.

S2, an ordered state, has 18 atoms in the cell that was calculated.
Its relaxation, from the learned potential's structure, with the volume in Å³/atom, the pressure in GPa, the largest force in eV/Å and the energy in meV/atom above the last step's:
24.557 +0.99 0.358 +2.44
25.051 +0.73 0.360 +2.74
24.618 +0.05 0.035 +0.10
24.712 +0.07 0.011 0.00
Relaxed:
P-1; a 7.394, b 7.835, c 8.751, α 115.6, β 97.8, γ 96.2
Pd 2i 0.631 0.075 0.701
Pd 1c 0.000 0.500 0.000
Pd 1e 0.500 0.500 0.000
S 2i 0.338 0.206 0.306
Cl 2i 0.900 0.718 0.619
Cl 2i 0.678 0.048 0.333
Cl 2i 0.720 0.878 0.953
Cl 2i 0.243 0.594 0.896
Cl 2i 0.444 0.631 0.278
Cl 2i 0.947 0.202 0.759
Pd has 4 S/Cl at 2.20–2.37 Å; S–Cl contacts of 2.02–2.04 Å.
By those neighbours, the Pd polyhedra share corners with one another and form chains. All the bonds between cations and anions together form isolated groups and chains.

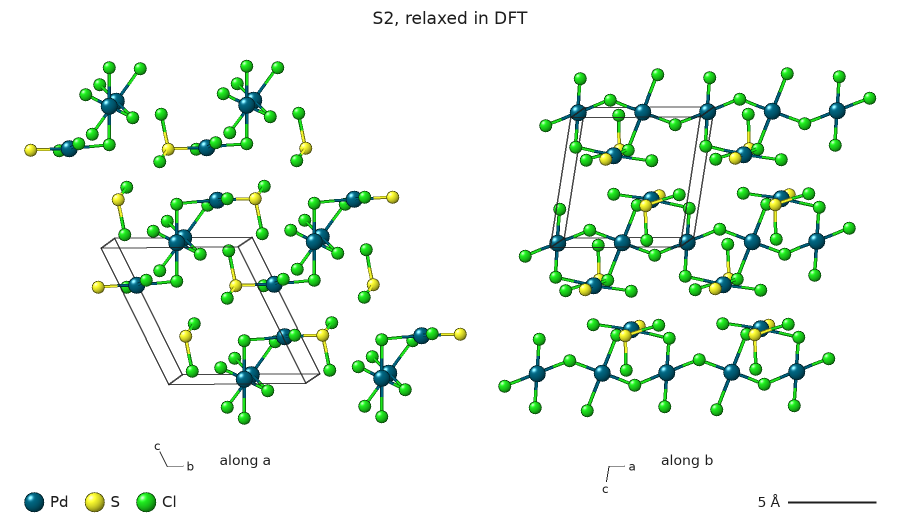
S2, relaxed in DFT, seen along a (left) and along b (right), with its conventional cell outlined.

Volume 24.71 Å³/atom. Energy 0.0 meV/atom above DFT's lowest, where the learned potential had +1.1 above its own lowest of these.
On the final k-mesh, 3×4×3, the largest force is 0.012 eV/Å.
The gap is 1.34 eV, and the smallest direct one 1.40 eV.
The valence top lies at R, and is 71% Pd d and 24% Cl p. Its inverse masses along x, y and z are 0.23, 0.12 and 0.37 per electron mass.
The conduction bottom lies at k = (0.333, -0.250, 0.333) in the calculated cell's axes, and is 67% Pd d and 28% Cl p. Its inverse masses along x, y and z are 0.23, 0.17 and 0.69 per electron mass.
The relaxation and the bands in r²SCAN+rVV10 took 1413 s on 16 CPU cores (AMD EPYC).
In our DFT code, on that code's own k-mesh, r²SCAN without rVV10 gives a gap of 1.37 eV and the hybrid with 21.8% exact exchange 3.24 eV. That share is 1/ε∞, with ε∞ = 4.60 from r²SCAN's linear response for this state. Adding the shift gives 3.21 eV.
The bands nearest the valence top, in eV from it:
Γ: -0.92 -0.72 -0.61 -0.56 -0.47 -0.43 -0.21 -0.12 1.45 1.52 1.63 1.90 2.52 2.72 3.02 3.09
X: -0.79 -0.78 -0.72 -0.68 -0.60 -0.39 -0.32 -0.03 1.37 1.55 1.71 1.71 2.46 2.70 2.90 2.99
Y: -0.80 -0.75 -0.65 -0.53 -0.50 -0.44 -0.25 -0.14 1.35 1.70 1.76 2.08 2.61 2.62 2.95 3.14
Z: -0.88 -0.73 -0.62 -0.60 -0.52 -0.47 -0.32 -0.04 1.48 1.54 1.63 1.93 2.43 2.71 3.00 3.05
R: -0.86 -0.76 -0.70 -0.61 -0.58 -0.51 -0.29 0.01 1.41 1.60 1.95 1.98 2.56 2.58 2.90 2.96
T: -0.90 -0.72 -0.66 -0.62 -0.46 -0.42 -0.36 -0.01 1.46 1.76 1.88 1.97 2.51 2.78 3.03 3.05
U: -0.93 -0.75 -0.71 -0.67 -0.59 -0.45 -0.30 -0.06 1.43 1.57 1.69 1.70 2.53 2.55 2.80 2.96
V: -0.81 -0.74 -0.71 -0.62 -0.61 -0.54 -0.39 -0.07 1.38 1.53 1.93 2.01 2.46 2.56 2.89 2.90
0.1 of the way from Γ to X: -0.91 -0.72 -0.61 -0.56 -0.48 -0.43 -0.21 -0.12 1.45 1.52 1.64 1.89 2.52 2.71 3.02 3.08
0.2 of the way from Γ to X: -0.91 -0.72 -0.62 -0.56 -0.49 -0.44 -0.22 -0.11 1.45 1.51 1.64 1.88 2.52 2.71 3.01 3.08
0.3 of the way from Γ to X: -0.89 -0.72 -0.63 -0.57 -0.50 -0.44 -0.23 -0.10 1.44 1.50 1.65 1.85 2.52 2.70 3.00 3.06
0.4 of the way from Γ to X: -0.87 -0.72 -0.65 -0.58 -0.52 -0.44 -0.25 -0.08 1.44 1.50 1.66 1.83 2.52 2.69 2.98 3.05
0.5 of the way from Γ to X: -0.86 -0.72 -0.66 -0.60 -0.53 -0.43 -0.26 -0.07 1.42 1.51 1.67 1.80 2.52 2.69 2.96 3.03
0.6 of the way from Γ to X: -0.84 -0.73 -0.68 -0.63 -0.54 -0.42 -0.28 -0.06 1.41 1.52 1.69 1.77 2.50 2.69 2.94 3.02
0.7 of the way from Γ to X: -0.83 -0.73 -0.70 -0.66 -0.56 -0.41 -0.29 -0.04 1.39 1.53 1.69 1.74 2.49 2.69 2.93 3.01
0.8 of the way from Γ to X: -0.82 -0.73 -0.72 -0.67 -0.57 -0.40 -0.30 -0.04 1.38 1.54 1.70 1.73 2.47 2.70 2.92 3.00
0.9 of the way from Γ to X: -0.80 -0.76 -0.72 -0.68 -0.59 -0.39 -0.31 -0.03 1.37 1.55 1.70 1.72 2.46 2.70 2.91 2.99
0.1 of the way from Y to Γ: -0.80 -0.75 -0.65 -0.54 -0.50 -0.44 -0.25 -0.14 1.36 1.69 1.76 2.07 2.59 2.64 2.95 3.14
0.2 of the way from Y to Γ: -0.81 -0.75 -0.66 -0.56 -0.49 -0.43 -0.25 -0.13 1.37 1.67 1.77 2.05 2.58 2.66 2.95 3.14
0.3 of the way from Y to Γ: -0.81 -0.74 -0.66 -0.57 -0.49 -0.43 -0.25 -0.12 1.38 1.64 1.78 2.02 2.56 2.68 2.96 3.14
0.4 of the way from Y to Γ: -0.83 -0.74 -0.66 -0.58 -0.49 -0.43 -0.25 -0.11 1.39 1.61 1.78 1.98 2.54 2.69 2.97 3.13
0.5 of the way from Y to Γ: -0.85 -0.74 -0.65 -0.58 -0.48 -0.43 -0.24 -0.11 1.41 1.58 1.77 1.94 2.53 2.70 2.98 3.12
0.6 of the way from Y to Γ: -0.87 -0.73 -0.64 -0.58 -0.48 -0.43 -0.24 -0.10 1.42 1.55 1.75 1.91 2.53 2.71 2.99 3.12
0.7 of the way from Y to Γ: -0.90 -0.73 -0.63 -0.57 -0.48 -0.43 -0.23 -0.11 1.44 1.53 1.72 1.90 2.52 2.71 3.00 3.11
0.8 of the way from Y to Γ: -0.91 -0.72 -0.62 -0.57 -0.48 -0.43 -0.22 -0.11 1.44 1.52 1.68 1.90 2.52 2.72 3.01 3.10
0.9 of the way from Y to Γ: -0.92 -0.72 -0.61 -0.57 -0.47 -0.43 -0.21 -0.12 1.45 1.52 1.65 1.90 2.52 2.72 3.02 3.09
0.1 of the way from Γ to Z: -0.92 -0.72 -0.61 -0.56 -0.47 -0.43 -0.21 -0.12 1.45 1.52 1.63 1.90 2.52 2.71 3.02 3.09
0.2 of the way from Γ to Z: -0.92 -0.72 -0.62 -0.56 -0.47 -0.44 -0.22 -0.11 1.45 1.52 1.63 1.90 2.52 2.71 3.02 3.09
0.3 of the way from Γ to Z: -0.92 -0.72 -0.63 -0.56 -0.47 -0.44 -0.23 -0.09 1.44 1.52 1.62 1.90 2.53 2.70 3.02 3.08
0.4 of the way from Γ to Z: -0.92 -0.72 -0.64 -0.56 -0.47 -0.45 -0.25 -0.08 1.44 1.52 1.62 1.91 2.53 2.69 3.01 3.08
0.5 of the way from Γ to Z: -0.92 -0.72 -0.64 -0.56 -0.47 -0.46 -0.27 -0.07 1.45 1.53 1.61 1.91 2.52 2.69 3.01 3.08
0.6 of the way from Γ to Z: -0.92 -0.72 -0.65 -0.56 -0.48 -0.46 -0.28 -0.06 1.45 1.53 1.61 1.92 2.51 2.69 3.01 3.07
0.7 of the way from Γ to Z: -0.91 -0.72 -0.65 -0.57 -0.49 -0.46 -0.30 -0.05 1.46 1.54 1.61 1.92 2.48 2.69 3.00 3.06
0.8 of the way from Γ to Z: -0.89 -0.73 -0.64 -0.57 -0.51 -0.47 -0.31 -0.04 1.47 1.54 1.62 1.93 2.46 2.70 3.00 3.06
0.9 of the way from Γ to Z: -0.88 -0.73 -0.63 -0.59 -0.51 -0.47 -0.32 -0.04 1.48 1.54 1.63 1.93 2.44 2.71 3.00 3.06
0.1 of the way from R to Γ: -0.85 -0.76 -0.70 -0.62 -0.56 -0.51 -0.29 0.00 1.41 1.60 1.94 1.98 2.53 2.61 2.90 2.96
0.2 of the way from R to Γ: -0.82 -0.76 -0.70 -0.63 -0.53 -0.51 -0.28 0.00 1.42 1.60 1.90 1.97 2.51 2.65 2.90 2.97
0.3 of the way from R to Γ: -0.81 -0.75 -0.70 -0.63 -0.51 -0.51 -0.27 -0.02 1.42 1.61 1.84 1.96 2.49 2.69 2.91 2.99
0.4 of the way from R to Γ: -0.81 -0.74 -0.69 -0.62 -0.51 -0.49 -0.26 -0.03 1.42 1.62 1.77 1.95 2.49 2.72 2.92 3.01
0.5 of the way from R to Γ: -0.82 -0.73 -0.66 -0.61 -0.50 -0.48 -0.25 -0.05 1.42 1.62 1.71 1.94 2.49 2.73 2.93 3.03
0.6 of the way from R to Γ: -0.85 -0.73 -0.64 -0.59 -0.50 -0.46 -0.24 -0.07 1.42 1.59 1.69 1.93 2.50 2.73 2.96 3.05
0.7 of the way from R to Γ: -0.88 -0.72 -0.63 -0.58 -0.49 -0.45 -0.23 -0.09 1.44 1.54 1.68 1.91 2.51 2.73 2.98 3.07
0.8 of the way from R to Γ: -0.90 -0.72 -0.62 -0.57 -0.48 -0.44 -0.22 -0.11 1.45 1.52 1.67 1.90 2.51 2.72 3.00 3.08
0.9 of the way from R to Γ: -0.91 -0.72 -0.61 -0.56 -0.48 -0.44 -0.21 -0.12 1.45 1.51 1.65 1.90 2.52 2.72 3.02 3.09
0.1 of the way from Γ to T: -0.92 -0.72 -0.61 -0.57 -0.47 -0.43 -0.21 -0.12 1.45 1.52 1.65 1.90 2.52 2.72 3.02 3.09
0.2 of the way from Γ to T: -0.92 -0.72 -0.62 -0.58 -0.47 -0.43 -0.22 -0.11 1.46 1.52 1.67 1.91 2.52 2.72 3.02 3.09
0.3 of the way from Γ to T: -0.91 -0.72 -0.62 -0.59 -0.47 -0.43 -0.23 -0.09 1.46 1.53 1.70 1.93 2.51 2.73 3.01 3.09
0.4 of the way from Γ to T: -0.91 -0.72 -0.63 -0.60 -0.47 -0.43 -0.25 -0.07 1.46 1.57 1.72 1.96 2.51 2.74 3.00 3.10
0.5 of the way from Γ to T: -0.90 -0.72 -0.64 -0.62 -0.47 -0.42 -0.27 -0.06 1.46 1.61 1.74 1.98 2.51 2.75 3.00 3.09
0.6 of the way from Γ to T: -0.89 -0.72 -0.65 -0.62 -0.47 -0.42 -0.29 -0.04 1.46 1.67 1.76 2.00 2.50 2.76 3.00 3.09
0.7 of the way from Γ to T: -0.89 -0.72 -0.65 -0.63 -0.47 -0.42 -0.32 -0.02 1.46 1.72 1.78 2.00 2.50 2.77 3.01 3.08
0.8 of the way from Γ to T: -0.89 -0.72 -0.66 -0.63 -0.47 -0.42 -0.34 -0.01 1.46 1.74 1.82 1.99 2.51 2.77 3.02 3.07
0.9 of the way from Γ to T: -0.90 -0.72 -0.66 -0.62 -0.47 -0.42 -0.35 -0.01 1.46 1.75 1.86 1.98 2.51 2.78 3.02 3.06
0.1 of the way from U to Γ: -0.93 -0.74 -0.71 -0.67 -0.59 -0.45 -0.30 -0.06 1.43 1.57 1.68 1.71 2.51 2.58 2.81 2.96
0.2 of the way from U to Γ: -0.93 -0.71 -0.71 -0.67 -0.57 -0.44 -0.29 -0.06 1.41 1.58 1.67 1.73 2.49 2.61 2.82 2.96
0.3 of the way from U to Γ: -0.91 -0.70 -0.68 -0.66 -0.55 -0.44 -0.28 -0.06 1.40 1.58 1.65 1.76 2.48 2.63 2.85 2.97
0.4 of the way from U to Γ: -0.90 -0.71 -0.65 -0.64 -0.53 -0.43 -0.26 -0.07 1.40 1.56 1.64 1.80 2.49 2.65 2.89 2.98
0.5 of the way from U to Γ: -0.89 -0.71 -0.64 -0.61 -0.52 -0.43 -0.25 -0.07 1.41 1.54 1.64 1.83 2.49 2.66 2.94 3.00
0.6 of the way from U to Γ: -0.90 -0.71 -0.63 -0.59 -0.50 -0.44 -0.23 -0.08 1.43 1.51 1.63 1.86 2.50 2.68 2.97 3.02
0.7 of the way from U to Γ: -0.91 -0.72 -0.62 -0.57 -0.49 -0.44 -0.22 -0.10 1.45 1.50 1.63 1.88 2.51 2.69 3.00 3.04
0.8 of the way from U to Γ: -0.91 -0.72 -0.61 -0.57 -0.48 -0.44 -0.21 -0.11 1.45 1.50 1.63 1.89 2.51 2.70 3.01 3.07
0.9 of the way from U to Γ: -0.92 -0.72 -0.61 -0.56 -0.48 -0.43 -0.21 -0.12 1.45 1.52 1.63 1.90 2.52 2.71 3.02 3.08
0.1 of the way from Γ to V: -0.91 -0.72 -0.62 -0.56 -0.48 -0.44 -0.22 -0.12 1.44 1.52 1.65 1.89 2.52 2.72 3.01 3.09
0.2 of the way from Γ to V: -0.89 -0.72 -0.63 -0.56 -0.49 -0.45 -0.24 -0.10 1.43 1.53 1.68 1.88 2.53 2.71 2.99 3.10
0.3 of the way from Γ to V: -0.86 -0.73 -0.64 -0.56 -0.50 -0.47 -0.26 -0.09 1.41 1.55 1.70 1.87 2.53 2.71 2.96 3.09
0.4 of the way from Γ to V: -0.83 -0.74 -0.65 -0.57 -0.51 -0.49 -0.28 -0.07 1.38 1.59 1.71 1.88 2.52 2.70 2.94 3.08
0.5 of the way from Γ to V: -0.80 -0.75 -0.66 -0.59 -0.52 -0.51 -0.31 -0.07 1.36 1.61 1.73 1.91 2.51 2.69 2.91 3.06
0.6 of the way from Γ to V: -0.78 -0.76 -0.67 -0.60 -0.55 -0.53 -0.33 -0.06 1.36 1.60 1.78 1.94 2.50 2.67 2.89 3.02
0.7 of the way from Γ to V: -0.79 -0.77 -0.67 -0.62 -0.57 -0.54 -0.35 -0.06 1.36 1.58 1.84 1.96 2.48 2.64 2.88 2.98
0.8 of the way from Γ to V: -0.80 -0.77 -0.67 -0.63 -0.59 -0.54 -0.37 -0.07 1.36 1.55 1.89 1.98 2.47 2.60 2.88 2.94
0.9 of the way from Γ to V: -0.81 -0.75 -0.69 -0.63 -0.60 -0.54 -0.39 -0.07 1.38 1.54 1.92 2.00 2.46 2.58 2.88 2.92
The density of states per eV and atom, smeared by 0.1 eV, against the energy in eV from the valence top. An orbital's share counts only what lies in the atoms' spheres. Energies with no states are left out. Columns: total, S p, Cl p, Pd d.
-7.2: 0.02 0.00 0.00 0.00
-7.0: 0.50 0.06 0.12 0.01
-6.8: 0.60 0.07 0.14 0.02
-6.6: 0.70 0.09 0.11 0.07
-6.4: 0.39 0.05 0.06 0.04
-6.2: 0.01 0.00 0.00 0.00
-6.0: 0.10 0.00 0.02 0.02
-5.8: 0.56 0.04 0.11 0.07
-5.6: 0.70 0.04 0.14 0.11
-5.4: 0.75 0.03 0.16 0.18
-5.2: 0.68 0.02 0.16 0.16
-5.0: 0.82 0.01 0.21 0.16
-4.8: 0.84 0.00 0.21 0.19
-4.6: 0.41 0.00 0.11 0.07
-4.4: 0.46 0.00 0.13 0.06
-4.2: 0.70 0.00 0.19 0.11
-4.0: 1.05 0.01 0.30 0.17
-3.8: 1.01 0.01 0.28 0.17
-3.6: 1.01 0.01 0.29 0.17
-3.4: 1.00 0.00 0.30 0.16
-3.2: 1.10 0.00 0.36 0.14
-3.0: 1.01 0.00 0.35 0.11
-2.8: 1.16 0.00 0.38 0.17
-2.6: 1.04 0.01 0.33 0.18
-2.4: 1.15 0.01 0.33 0.28
-2.2: 0.94 0.01 0.25 0.26
-2.0: 0.86 0.01 0.23 0.25
-1.8: 1.30 0.02 0.32 0.43
-1.6: 1.14 0.02 0.22 0.50
-1.4: 1.06 0.02 0.18 0.50
-1.2: 1.25 0.02 0.22 0.58
-1.0: 1.19 0.01 0.24 0.52
-0.8: 1.26 0.00 0.21 0.65
-0.6: 1.46 0.01 0.22 0.79
-0.4: 0.92 0.01 0.15 0.49
-0.2: 0.44 0.00 0.08 0.22
0.0: 0.38 0.01 0.06 0.19
0.2: 0.02 0.00 0.00 0.01
1.2: 0.05 0.00 0.01 0.02
1.4: 0.51 0.00 0.10 0.25
1.6: 0.65 0.01 0.13 0.30
1.8: 0.66 0.03 0.13 0.27
2.0: 0.33 0.02 0.07 0.13
2.2: 0.03 0.00 0.01 0.01
2.4: 0.28 0.04 0.06 0.01
2.6: 0.62 0.09 0.14 0.03
2.8: 0.47 0.08 0.10 0.03
3.0: 0.71 0.13 0.14 0.04
3.2: 0.14 0.02 0.03 0.01
5.4: 0.01 0.00 0.00 0.00
5.6: 0.02 0.00 0.00 0.00
5.8: 0.10 0.00 0.01 0.01
6.0: 0.18 0.00 0.01 0.01
6.2: 0.38 0.00 0.03 0.01
6.4: 0.42 0.00 0.03 0.01
6.6: 0.55 0.00 0.04 0.01
6.8: 0.60 0.00 0.04 0.02
7.0: 0.52 0.00 0.04 0.01
7.2: 0.46 0.00 0.03 0.01
7.4: 0.60 0.00 0.04 0.01
7.6: 0.54 0.00 0.03 0.01
7.8: 0.54 0.00 0.03 0.01
8.0: 0.47 0.00 0.03 0.01
8.2: 0.38 0.00 0.02 0.01
8.4: 0.50 0.00 0.03 0.01
8.6: 0.48 0.00 0.02 0.01
8.8: 0.73 0.00 0.03 0.01
9.0: 0.74 0.00 0.03 0.01
9.2: 0.83 0.00 0.04 0.01
9.4: 0.77 0.00 0.04 0.01
9.6: 0.69 0.00 0.04 0.01
9.8: 0.63 0.00 0.03 0.01
10.0: 0.63 0.00 0.03 0.01
10.2: 0.71 0.00 0.03 0.01
10.4: 0.72 0.01 0.04 0.01
10.6: 0.76 0.01 0.04 0.02
10.8: 0.73 0.01 0.03 0.02
11.0: 0.80 0.01 0.03 0.02
11.2: 0.89 0.01 0.04 0.02

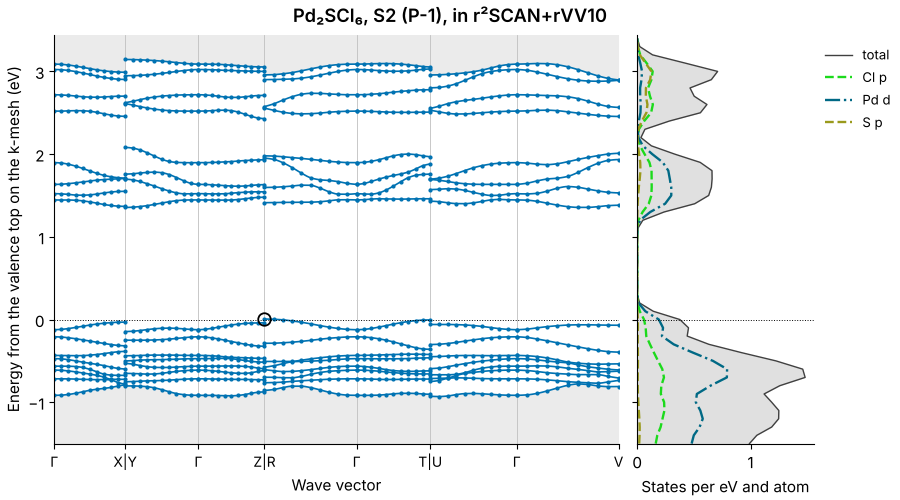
Bands and density of states of S2, in its cell of 18 atoms. The gap is 1.34 eV and indirect. The valence top lies at R with most weight on Pd d, and the conduction bottom at k = (0.33, -0.25, 0.33) in the calculated cell's axes with most on Pd d. Dots are calculated levels and lines join them in order of energy; only 16 bands round the valence top were kept, and any others lie in the grey areas. A ring marks the valence top.

S28, an ordered state of polymorph S30, has 18 atoms in the cell that was calculated.
Relaxed:
P-1; a 6.666, b 7.432, c 9.377, α 80.4, β 86.7, γ 77.7
Pd 2i 0.251 0.497 0.499
Pd 2i 0.976 0.312 0.131
S 2i 0.706 0.194 0.206
Cl 2i 0.261 0.939 0.587
Cl 2i 0.264 0.016 0.911
Cl 2i 0.753 0.548 0.981
Cl 2i 0.512 0.391 0.663
Cl 2i 0.788 0.911 0.736
Cl 2i 0.987 0.615 0.341
Pd has 4 S/Cl at 2.19–2.38 Å; S–Cl contacts of 2.02–2.03 Å.
By those neighbours, the Pd polyhedra share edges with one another and form isolated groups and chains. All the bonds between cations and anions together form isolated groups and chains.
Volume 24.86 Å³/atom. Energy +18.0 meV/atom above DFT's lowest, where the learned potential had +8.2 above its own lowest of these.
On the final k-mesh, 4×3×3, the largest force is 0.016 eV/Å.
The gap is 1.19 eV, and the smallest direct one 1.31 eV.
The valence top lies at Γ, and is 70% Pd d and 27% Cl p. Its inverse masses along x, y and z are 0.20, 0.35 and 0.12 per electron mass.
The conduction bottom lies at V, and is 71% Pd d and 26% Cl p. Its inverse masses along x, y and z are -0.25, -0.04 and 0.24 per electron mass.
The relaxation and the bands in r²SCAN+rVV10 took 1545 s on 16 CPU cores (AMD EPYC).
In our DFT code, on that code's own k-mesh, r²SCAN without rVV10 gives a gap of 1.28 eV and the hybrid with 21.8% exact exchange 3.24 eV. That share is 1/ε∞, with ε∞ = 4.60 from r²SCAN's linear response for S2, since this one's own ε∞ wasn't calculated. Adding the shift gives 3.14 eV.

S29, an ordered state, has 54 atoms in the cell that was calculated.
Relaxed:
P1; a 6.664, b 12.740, c 16.848, α 75.0, β 80.0, γ 80.7
Pd 0.752 0.814 0.849
Pd 0.043 0.493 0.099
Pd 0.011 0.517 0.894
Pd 0.252 0.814 0.848
Pd 0.776 0.507 0.497
Pd 0.043 0.116 0.757
Pd 0.996 0.185 0.549
Pd 0.278 0.504 0.496
Pd 0.303 0.196 0.145
Pd 0.058 0.826 0.444
Pd 0.010 0.895 0.236
Pd 0.802 0.197 0.145
S 0.746 0.520 0.832
S 0.308 0.491 0.161
S 0.725 0.208 0.486
S 0.313 0.111 0.818
S 0.740 0.900 0.176
S 0.328 0.804 0.507
Cl 0.798 0.490 0.213
Cl 0.256 0.520 0.780
Cl 0.472 0.773 0.948
Cl 0.975 0.764 0.946
Cl 0.079 0.246 0.047
Cl 0.582 0.237 0.046
Cl 0.789 0.606 0.714
Cl 0.265 0.404 0.280
Cl 0.275 0.504 0.976
Cl 0.767 0.362 0.824
Cl 0.287 0.648 0.170
Cl 0.779 0.507 0.018
Cl 0.803 0.095 0.872
Cl 0.230 0.223 0.433
Cl 0.516 0.419 0.585
Cl 0.013 0.424 0.587
Cl 0.528 0.868 0.750
Cl 0.034 0.849 0.749
Cl 0.753 0.322 0.378
Cl 0.266 0.045 0.941
Cl 0.269 0.145 0.631
Cl 0.758 0.068 0.446
Cl 0.308 0.273 0.811
Cl 0.777 0.136 0.675
Cl 0.824 0.789 0.560
Cl 0.251 0.915 0.121
Cl 0.020 0.162 0.244
Cl 0.527 0.143 0.243
Cl 0.538 0.592 0.408
Cl 0.041 0.587 0.407
Cl 0.787 0.966 0.053
Cl 0.301 0.688 0.615
Cl 0.276 0.875 0.318
Cl 0.745 0.738 0.182
Cl 0.294 0.943 0.548
Cl 0.785 0.865 0.362
Pd has 4 S/Cl at 2.19–2.39 Å; S–Cl contacts of 2.01–2.04 Å.
By those neighbours, the Pd polyhedra share edges with one another and form isolated groups and chains. All the bonds between cations and anions together form isolated groups and chains.
Volume 25.01 Å³/atom. Energy +17.4 meV/atom above DFT's lowest, where the learned potential had +8.2 above its own lowest of these.
On the final k-mesh, 4×2×2, the largest force is 0.033 eV/Å.
The gap is 1.20 eV, and the smallest direct one 1.29 eV.
The valence top lies at k = (0.000, 0.500, 0.000) in the calculated cell's axes, and is 70% Pd d and 28% Cl p. Its inverse masses along x, y and z are 0.32, 0.05 and 0.14 per electron mass.
The conduction bottom lies at k = (0.500, 0.000, 0.000) in the calculated cell's axes, and is 71% Pd d and 26% Cl p. Its inverse masses along x, y and z are -0.54, 0.01 and 0.02 per electron mass.
The relaxation and the bands in r²SCAN+rVV10 took 10911 s on 16 CPU cores (Intel(R) Xeon(R) Processor @ 2.80GHz).
In our DFT code, on that code's own k-mesh, r²SCAN without rVV10 gives a gap of 1.29 eV and the hybrid with 21.8% exact exchange 3.24 eV. That share is 1/ε∞, with ε∞ = 4.60 from r²SCAN's linear response for S2, since this one's own ε∞ wasn't calculated. Adding the shift gives 3.15 eV.

S3, an ordered state, has 54 atoms in the cell that was calculated.
Its relaxation, from the learned potential's structure, with the volume in Å³/atom, the pressure in GPa, the largest force in eV/Å and the energy in meV/atom above the last step's:
24.477 +0.99 0.397 +2.26
24.970 +0.72 0.399 +2.64
24.448 +0.07 0.053 +0.10
24.512 +0.12 0.031 0.00
Relaxed:
P1; a 7.826, b 8.808, c 21.700, α 79.9, β 85.9, γ 64.0
Pd 0.341 0.474 0.219
Pd 0.667 0.162 0.125
Pd 0.506 0.675 0.331
Pd 0.502 0.821 0.164
Pd 0.359 0.170 0.540
Pd 0.616 0.862 0.455
Pd 0.492 0.340 0.664
Pd 0.492 0.515 0.499
Pd 0.380 0.819 0.879
Pd 0.628 0.510 0.788
Pd 0.516 0.993 0.002
Pd 0.504 0.165 0.833
S 0.935 0.189 0.106
S 0.120 0.442 0.281
S 0.891 0.878 0.447
S 0.089 0.147 0.552
S 0.900 0.530 0.778
S 0.111 0.794 0.892
Cl 0.000 0.307 0.250
Cl 0.782 0.090 0.225
Cl 0.912 0.685 0.266
Cl 0.102 0.960 0.079
Cl 0.715 0.811 0.083
Cl 0.300 0.834 0.249
Cl 0.171 0.530 0.129
Cl 0.916 0.356 0.028
Cl 0.405 0.109 0.161
Cl 0.505 0.425 0.312
Cl 0.576 0.538 0.160
Cl 0.563 0.223 0.021
Cl 0.094 0.985 0.632
Cl 0.713 0.782 0.558
Cl 0.917 0.381 0.575
Cl 0.065 0.636 0.429
Cl 0.700 0.506 0.416
Cl 0.291 0.524 0.583
Cl 0.260 0.248 0.436
Cl 0.908 0.028 0.367
Cl 0.345 0.811 0.482
Cl 0.436 0.115 0.646
Cl 0.631 0.219 0.514
Cl 0.528 0.919 0.349
Cl 0.114 0.649 0.976
Cl 0.725 0.433 0.892
Cl 0.934 0.036 0.908
Cl 0.074 0.290 0.760
Cl 0.694 0.154 0.745
Cl 0.314 0.176 0.921
Cl 0.278 0.895 0.776
Cl 0.905 0.681 0.696
Cl 0.356 0.461 0.815
Cl 0.467 0.763 0.984
Cl 0.651 0.869 0.850
Cl 0.549 0.565 0.682
Pd has 4 S/Cl at 2.20–2.38 Å; S–Cl contacts of 2.02–2.05 Å.
By those neighbours, the Pd polyhedra share corners with one another and form chains. All the bonds between cations and anions together form isolated groups and chains.

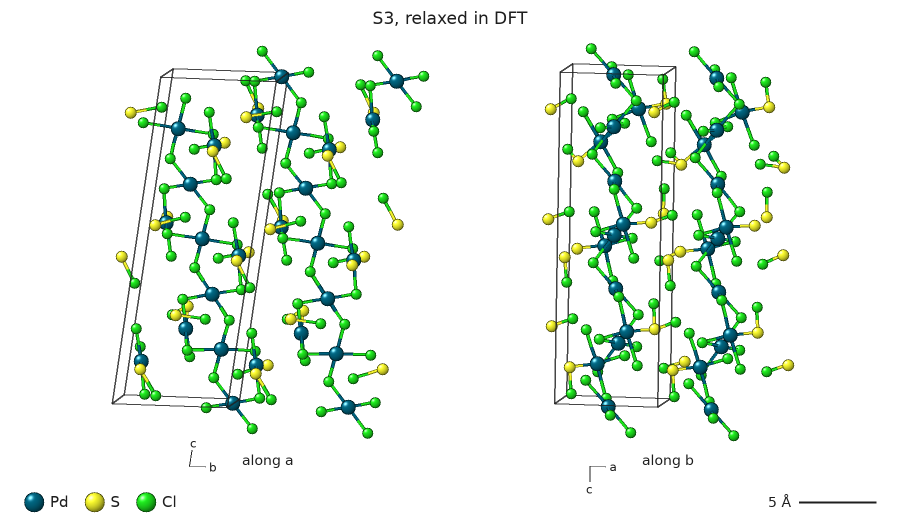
S3, relaxed in DFT, seen along a (left) and along b (right), with its conventional cell outlined.

Volume 24.51 Å³/atom. Energy +3.2 meV/atom above DFT's lowest, where the learned potential had +4.9 above its own lowest of these.
On the final k-mesh, 4×3×1, the largest force is 0.043 eV/Å.
The gap is 1.37 eV, and the smallest direct one 1.43 eV.
The valence top lies at k = (0.250, 0.333, 0.000) in the calculated cell's axes, and is 72% Pd d and 22% Cl p. Its inverse masses along x, y and z are 0.08, 0.23 and 0.03 per electron mass.
The conduction bottom lies at k = (0.500, 0.000, 0.000) in the calculated cell's axes, and is 67% Pd d, 27% Cl p and 3% Cl s. Its inverse masses along x, y and z are 0.06, 0.99 and 0.00 per electron mass.
The relaxation and the bands in r²SCAN+rVV10 took 9747 s on 16 CPU cores (AMD EPYC).
In our DFT code, on that code's own k-mesh, r²SCAN without rVV10 gives a gap of 1.39 eV and the hybrid with 21.8% exact exchange 3.26 eV. That share is 1/ε∞, with ε∞ = 4.60 from r²SCAN's linear response for S2, since this one's own ε∞ wasn't calculated. Adding the shift gives 3.24 eV.
The density of states per eV and atom, smeared by 0.1 eV, against the energy in eV from the valence top. An orbital's share counts only what lies in the atoms' spheres. Energies with no states are left out. Columns: total, S p, Cl p, Pd d.
-7.2: 0.01 0.00 0.00 0.00
-7.0: 0.37 0.04 0.09 0.01
-6.8: 0.67 0.08 0.15 0.02
-6.6: 0.58 0.07 0.10 0.05
-6.4: 0.56 0.07 0.09 0.05
-6.2: 0.03 0.00 0.00 0.00
-6.0: 0.03 0.00 0.01 0.00
-5.8: 0.38 0.02 0.08 0.05
-5.6: 0.71 0.04 0.14 0.11
-5.4: 0.74 0.03 0.15 0.16
-5.2: 0.73 0.02 0.17 0.17
-5.0: 0.81 0.01 0.20 0.16
-4.8: 0.91 0.01 0.23 0.20
-4.6: 0.43 0.00 0.11 0.08
-4.4: 0.47 0.00 0.14 0.06
-4.2: 0.61 0.00 0.17 0.09
-4.0: 0.95 0.01 0.26 0.15
-3.8: 1.10 0.01 0.31 0.19
-3.6: 0.99 0.01 0.29 0.17
-3.4: 0.90 0.00 0.27 0.14
-3.2: 1.08 0.00 0.34 0.15
-3.0: 1.04 0.00 0.35 0.13
-2.8: 1.04 0.00 0.35 0.14
-2.6: 1.11 0.00 0.36 0.18
-2.4: 1.09 0.01 0.32 0.25
-2.2: 1.02 0.01 0.28 0.28
-2.0: 0.93 0.01 0.25 0.26
-1.8: 1.16 0.01 0.28 0.41
-1.6: 1.20 0.02 0.25 0.48
-1.4: 1.07 0.02 0.18 0.51
-1.2: 1.14 0.02 0.21 0.52
-1.0: 1.19 0.01 0.23 0.53
-0.8: 1.15 0.01 0.20 0.57
-0.6: 1.48 0.01 0.24 0.76
-0.4: 1.25 0.01 0.21 0.64
-0.2: 0.72 0.01 0.13 0.35
0.0: 0.32 0.00 0.05 0.16
0.2: 0.02 0.00 0.00 0.01
1.2: 0.02 0.00 0.00 0.01
1.4: 0.33 0.00 0.07 0.16
1.6: 0.67 0.01 0.13 0.31
1.8: 0.64 0.02 0.12 0.27
2.0: 0.47 0.02 0.09 0.19
2.2: 0.10 0.01 0.02 0.04
2.4: 0.22 0.03 0.05 0.01
2.6: 0.59 0.09 0.13 0.03
2.8: 0.43 0.07 0.09 0.02
3.0: 0.62 0.11 0.12 0.04
3.2: 0.34 0.06 0.07 0.02
3.4: 0.02 0.00 0.00 0.00
5.4: 0.01 0.00 0.00 0.00
5.6: 0.02 0.00 0.00 0.00
5.8: 0.09 0.00 0.01 0.01
6.0: 0.21 0.00 0.01 0.01
6.2: 0.36 0.00 0.03 0.01
6.4: 0.35 0.00 0.02 0.01
6.6: 0.46 0.00 0.03 0.01
6.8: 0.50 0.00 0.03 0.01
7.0: 0.55 0.00 0.04 0.01
7.2: 0.54 0.00 0.04 0.01
7.4: 0.51 0.00 0.03 0.01
7.6: 0.53 0.00 0.03 0.01
7.8: 0.55 0.00 0.03 0.01
8.0: 0.45 0.00 0.03 0.01
8.2: 0.45 0.00 0.02 0.01

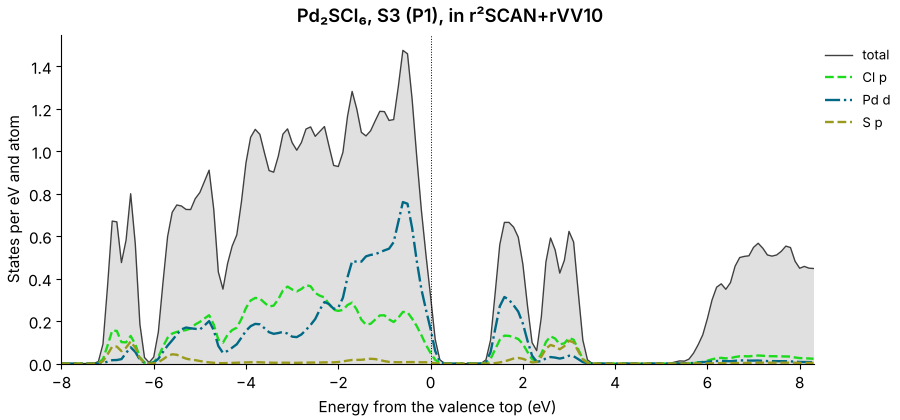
Density of states of S3, smeared by 0.1 eV. The gap on the k-mesh is 1.37 eV. The valence top has most weight on Pd d, and the conduction bottom on Pd d. No bands along a path were calculated for this cell of 54 atoms.

S30, an ordered state, has 36 atoms in the cell that was calculated.
Relaxed:
P1; a 6.645, b 9.301, c 15.015, α 80.6, β 78.1, γ 86.8
Pd 0.753 0.981 0.760
Pd 0.028 0.364 0.837
Pd 0.980 0.625 0.650
Pd 0.255 0.980 0.758
Pd 0.744 0.019 0.243
Pd 0.019 0.374 0.350
Pd 0.970 0.636 0.163
Pd 0.246 0.018 0.240
S 0.295 0.297 0.900
S 0.707 0.709 0.596
S 0.291 0.291 0.404
S 0.703 0.703 0.100
Cl 0.740 0.919 0.535
Cl 0.737 0.570 0.003
Cl 0.254 0.507 0.717
Cl 0.759 0.468 0.763
Cl 0.268 0.397 0.513
Cl 0.259 0.095 0.974
Cl 0.485 0.826 0.826
Cl 0.215 0.762 0.541
Cl 0.512 0.150 0.712
Cl 0.024 0.131 0.689
Cl 0.995 0.814 0.808
Cl 0.790 0.234 0.947
Cl 0.740 0.905 0.026
Cl 0.730 0.602 0.487
Cl 0.240 0.532 0.237
Cl 0.745 0.492 0.283
Cl 0.261 0.430 0.998
Cl 0.258 0.080 0.464
Cl 0.487 0.849 0.288
Cl 0.209 0.766 0.053
Cl 0.514 0.173 0.175
Cl 0.005 0.185 0.192
Cl 0.975 0.868 0.312
Cl 0.784 0.237 0.458
Pd has 4 S/Cl at 2.19–2.39 Å; S–Cl contacts of 2.02–2.03 Å.
By those neighbours, the Pd polyhedra share edges with one another and form isolated groups and chains. All the bonds between cations and anions together form isolated groups and chains.
Volume 24.87 Å³/atom. Energy +17.8 meV/atom above DFT's lowest, where the learned potential had +8.2 above its own lowest of these.
On the final k-mesh, 4×3×2, the largest force is 0.029 eV/Å.
The gap is 1.21 eV, and the smallest direct one 1.32 eV.
The valence top lies at k = (0.000, 0.000, 0.000) in the calculated cell's axes, and is 70% Pd d and 26% Cl p. Its inverse masses along x, y and z are 0.16, 0.12 and 0.29 per electron mass.
The conduction bottom lies at k = (0.500, 0.333, 0.500) in the calculated cell's axes, and is 71% Pd d and 26% Cl p. Its inverse masses along x, y and z are -0.37, 0.16 and 0.07 per electron mass.
The relaxation and the bands in r²SCAN+rVV10 took 2872 s on 16 CPU cores (AMD EPYC).
In our DFT code, on that code's own k-mesh, r²SCAN without rVV10 gives a gap of 1.29 eV and the hybrid with 21.8% exact exchange 3.24 eV. That share is 1/ε∞, with ε∞ = 4.60 from r²SCAN's linear response for S2, since this one's own ε∞ wasn't calculated. Adding the shift gives 3.16 eV.

S33, an ordered state, has 18 atoms in the cell that was calculated.
Relaxed:
P1; a 6.685, b 6.895, c 10.625, α 71.3, β 85.6, γ 89.2
Pd 0.743 0.782 0.501
Pd 0.012 0.195 0.673
Pd 0.976 0.369 0.331
Pd 0.242 0.780 0.502
S 0.272 0.132 0.793
S 0.717 0.432 0.211
Cl 0.749 0.270 0.081
Cl 0.751 0.718 0.078
Cl 0.237 0.290 0.480
Cl 0.752 0.271 0.523
Cl 0.239 0.294 0.922
Cl 0.237 0.846 0.926
Cl 0.476 0.700 0.660
Cl 0.216 0.455 0.156
Cl 0.508 0.859 0.343
Cl 0.012 0.864 0.341
Cl 0.973 0.701 0.662
Cl 0.773 0.110 0.847
Pd has 4 S/Cl at 2.19–2.38 Å; S–Cl contacts of 2.03 Å.
By those neighbours, the Pd polyhedra share edges with one another and form isolated groups and chains. All the bonds between cations and anions together form isolated groups and chains.
Volume 25.69 Å³/atom. Energy +18.3 meV/atom above DFT's lowest, where the learned potential had +8.8 above its own lowest of these.
On the final k-mesh, 4×4×3, the largest force is 0.014 eV/Å.
The gap is 1.18 eV, and the smallest direct one 1.27 eV.
The valence top lies at Y, and is 74% Pd d and 24% Cl p. Its inverse masses along x, y and z are 0.28, 0.44 and 0.16 per electron mass.
The conduction bottom lies at U_2, and is 72% Pd d and 25% Cl p, 2-fold degenerate or nearly so. Its inverse masses along x, y and z, as a mean over those bands, are 1.65, 0.09 and 0.17 per electron mass.
The relaxation and the bands in r²SCAN+rVV10 took 1591 s on 16 CPU cores (Intel(R) Xeon(R) Processor).
In our DFT code, on that code's own k-mesh, r²SCAN without rVV10 gives a gap of 1.32 eV and the hybrid with 21.8% exact exchange 3.30 eV. That share is 1/ε∞, with ε∞ = 4.60 from r²SCAN's linear response for S2, since this one's own ε∞ wasn't calculated. Adding the shift gives 3.17 eV.

S38, an ordered state, has 36 atoms in the cell that was calculated.
Relaxed:
P1; a 6.670, b 9.366, c 15.017, α 78.6, β 88.6, γ 81.7
Pd 0.208 0.488 0.250
Pd 0.530 0.656 0.937
Pd 0.504 0.368 0.549
Pd 0.707 0.489 0.251
Pd 0.770 0.517 0.743
Pd 0.536 0.711 0.431
Pd 0.502 0.314 0.051
Pd 0.271 0.516 0.743
S 0.234 0.266 0.596
S 0.802 0.755 0.888
S 0.248 0.186 0.063
S 0.795 0.835 0.414
Cl 0.294 0.822 0.850
Cl 0.742 0.196 0.631
Cl 0.997 0.660 0.664
Cl 0.491 0.314 0.287
Cl 0.926 0.663 0.218
Cl 0.547 0.367 0.819
Cl 0.223 0.138 0.502
Cl 0.834 0.868 0.988
Cl 0.768 0.495 0.479
Cl 0.284 0.108 0.709
Cl 0.747 0.926 0.782
Cl 0.267 0.529 0.006
Cl 0.293 0.909 0.384
Cl 0.750 0.119 0.097
Cl 0.990 0.315 0.289
Cl 0.042 0.379 0.826
Cl 0.496 0.658 0.661
Cl 0.426 0.662 0.208
Cl 0.297 0.048 0.973
Cl 0.753 0.974 0.504
Cl 0.753 0.474 0.032
Cl 0.276 0.045 0.184
Cl 0.765 0.977 0.294
Cl 0.281 0.555 0.457
Pd has 4 S/Cl at 2.19–2.38 Å; S–Cl contacts of 2.02–2.04 Å.
By those neighbours, the Pd polyhedra share edges with one another and form isolated groups and chains. All the bonds between cations and anions together form isolated groups and chains.
Volume 25.28 Å³/atom. Energy +17.1 meV/atom above DFT's lowest, where the learned potential had +9.0 above its own lowest of these.
On the final k-mesh, 4×3×2, the largest force is 0.019 eV/Å.
The gap is 1.00 eV, and the smallest direct one 1.07 eV.
The valence top lies at k = (0.000, 0.000, 0.500) in the calculated cell's axes, and is 76% Pd d and 22% Cl p. Its inverse masses along x, y and z are 0.39, 0.07 and 0.06 per electron mass.
The conduction bottom lies at k = (0.500, 0.333, 0.000) in the calculated cell's axes, and is 71% Pd d and 26% Cl p. Its inverse masses along x, y and z are 0.18, 0.00 and 0.00 per electron mass.
The relaxation and the bands in r²SCAN+rVV10 took 3379 s on 16 CPU cores (AMD EPYC).
In our DFT code, on that code's own k-mesh, r²SCAN without rVV10 gives a gap of 1.11 eV and the hybrid with 21.8% exact exchange 3.10 eV. That share is 1/ε∞, with ε∞ = 4.60 from r²SCAN's linear response for S2, since this one's own ε∞ wasn't calculated. Adding the shift gives 3.00 eV.

S4, an ordered state, has 18 atoms in the cell that was calculated.
Its relaxation, from the learned potential's structure, with the volume in Å³/atom, the pressure in GPa, the largest force in eV/Å and the energy in meV/atom above the last step's:
24.849 +0.95 0.428 +3.06
25.349 +0.66 0.435 +3.73
24.701 +0.05 0.032 +0.17
24.706 +0.11 0.028 +0.06
24.748 +0.09 0.010 0.00
Relaxed:
P-1; a 6.512, b 7.078, c 10.579, α 108.6, β 94.3, γ 102.5
Pd 1g 0.000 0.500 0.500
Pd 2i 0.486 0.908 0.327
Pd 1h 0.500 0.500 0.500
S 2i 0.213 0.759 0.165
Cl 2i 0.737 0.511 0.953
Cl 2i 0.761 0.083 0.965
Cl 2i 0.244 0.934 0.482
Cl 2i 0.195 0.343 0.342
Cl 2i 0.260 0.098 0.811
Cl 2i 0.275 0.520 0.661
Pd has 4 S/Cl at 2.19–2.37 Å; S–Cl contacts of 2.03 Å.
By those neighbours, the Pd polyhedra share edges with one another and form isolated groups and chains. All the bonds between cations and anions together form isolated groups and chains.

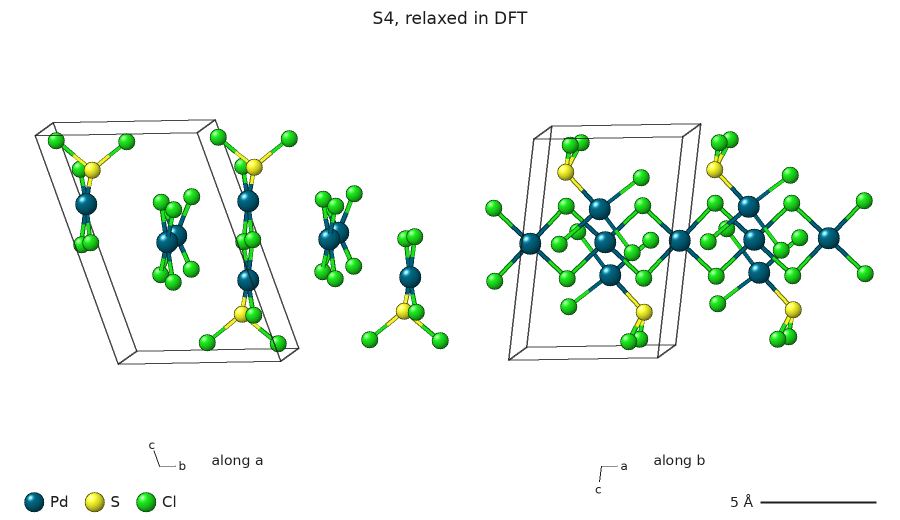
S4, relaxed in DFT, seen along a (left) and along b (right), with its conventional cell outlined.

Volume 24.75 Å³/atom. Energy +9.8 meV/atom above DFT's lowest, where the learned potential had +5.3 above its own lowest of these.
On the final k-mesh, 4×4×3, the largest force is 0.012 eV/Å.
The gap is 1.24 eV, and the smallest direct one 1.34 eV.
The valence top lies at Y, and is 77% Pd d and 20% Cl p. Its inverse masses along x, y and z are 0.25, 0.44 and 0.19 per electron mass.
The conduction bottom lies at X, and is 68% Pd d, 26% Cl p and 3% Cl s. Its inverse masses along x, y and z are -0.16, 0.38 and 0.55 per electron mass.
The relaxation and the bands in r²SCAN+rVV10 took 1670 s on 16 CPU cores (Intel(R) Xeon(R) Processor).
In our DFT code, on that code's own k-mesh, r²SCAN without rVV10 gives a gap of 1.30 eV and the hybrid with 21.8% exact exchange 3.28 eV. That share is 1/ε∞, with ε∞ = 4.60 from r²SCAN's linear response for S2, since this one's own ε∞ wasn't calculated. Adding the shift gives 3.22 eV.
The bands nearest the valence top, in eV from it:
Γ: -0.88 -0.81 -0.74 -0.52 -0.43 -0.28 -0.24 -0.02 1.56 1.69 1.85 1.89 2.71 2.80 2.81 2.93
X: -0.81 -0.70 -0.69 -0.62 -0.57 -0.57 -0.39 -0.15 1.25 1.31 1.45 1.78 2.66 2.81 2.86 2.92
Y: -0.86 -0.80 -0.62 -0.45 -0.42 -0.30 -0.25 0.01 1.58 1.82 1.84 2.09 2.52 2.52 2.71 2.90
Z: -0.84 -0.70 -0.65 -0.52 -0.49 -0.31 -0.27 0.00 1.60 1.83 1.86 2.00 2.64 2.77 2.82 2.86
R: -0.74 -0.74 -0.70 -0.70 -0.57 -0.46 -0.43 -0.06 1.28 1.31 1.55 1.78 2.69 2.82 2.85 2.91
T: -0.80 -0.73 -0.60 -0.60 -0.51 -0.30 -0.27 0.00 1.60 1.83 1.87 1.98 2.63 2.79 2.80 2.92
U: -0.75 -0.74 -0.71 -0.70 -0.61 -0.48 -0.37 -0.06 1.28 1.30 1.68 1.70 2.71 2.74 2.81 2.97
V: -0.79 -0.75 -0.72 -0.66 -0.55 -0.44 -0.36 -0.12 1.28 1.29 1.44 2.01 2.55 2.60 2.69 2.92
0.5 of the way from Γ to X: -0.86 -0.78 -0.62 -0.56 -0.42 -0.38 -0.36 -0.09 1.39 1.54 1.64 1.82 2.68 2.81 2.85 2.91
0.5 of the way from Y to Γ: -0.86 -0.81 -0.66 -0.49 -0.42 -0.28 -0.24 -0.01 1.57 1.76 1.84 1.94 2.62 2.72 2.76 2.89
0.5 of the way from Γ to Z: -0.84 -0.80 -0.63 -0.61 -0.41 -0.29 -0.26 -0.03 1.58 1.76 1.87 1.92 2.72 2.75 2.81 2.91
0.5 of the way from R to Γ: -0.86 -0.83 -0.62 -0.49 -0.45 -0.39 -0.34 -0.07 1.40 1.60 1.72 1.76 2.69 2.79 2.82 2.94
0.5 of the way from Γ to T: -0.85 -0.76 -0.69 -0.58 -0.40 -0.29 -0.25 -0.04 1.59 1.75 1.87 1.92 2.70 2.76 2.80 2.93
0.5 of the way from U to Γ: -0.83 -0.80 -0.69 -0.48 -0.46 -0.40 -0.34 -0.05 1.39 1.61 1.70 1.80 2.71 2.74 2.83 2.93
0.5 of the way from Γ to V: -0.86 -0.71 -0.64 -0.53 -0.43 -0.37 -0.35 -0.07 1.39 1.58 1.66 1.82 2.61 2.74 2.79 2.89
The density of states per eV and atom, smeared by 0.1 eV, against the energy in eV from the valence top. An orbital's share counts only what lies in the atoms' spheres. Energies with no states are left out. Columns: total, S p, Cl p, Pd d.
-7.0: 0.23 0.03 0.05 0.01
-6.8: 1.13 0.14 0.24 0.05
-6.6: 0.56 0.07 0.10 0.04
-6.4: 0.29 0.04 0.04 0.03
-6.2: 0.01 0.00 0.00 0.00
-6.0: 0.11 0.01 0.02 0.01
-5.8: 0.43 0.03 0.08 0.06
-5.6: 0.56 0.02 0.11 0.09
-5.4: 0.70 0.03 0.15 0.14
-5.2: 0.94 0.02 0.21 0.27
-5.0: 0.89 0.01 0.22 0.22
-4.8: 0.63 0.01 0.16 0.13
-4.6: 0.56 0.01 0.15 0.10
-4.4: 0.48 0.01 0.13 0.05
-4.2: 0.61 0.01 0.18 0.08
-4.0: 0.94 0.00 0.27 0.15
-3.8: 0.90 0.00 0.26 0.14
-3.6: 0.94 0.00 0.28 0.14
-3.4: 1.21 0.01 0.36 0.20
-3.2: 1.10 0.01 0.33 0.19
-3.0: 1.20 0.01 0.38 0.19
-2.8: 1.11 0.01 0.36 0.18
-2.6: 1.09 0.00 0.37 0.17
-2.4: 1.18 0.00 0.38 0.23
-2.2: 1.38 0.01 0.42 0.33
-2.0: 0.94 0.01 0.26 0.27
-1.8: 0.78 0.02 0.15 0.32
-1.6: 1.27 0.02 0.22 0.58
-1.4: 1.06 0.02 0.19 0.48
-1.2: 0.95 0.01 0.15 0.50
-1.0: 1.08 0.01 0.19 0.49
-0.8: 1.42 0.02 0.23 0.68
-0.6: 1.24 0.01 0.22 0.59
-0.4: 1.18 0.01 0.21 0.59
-0.2: 0.49 0.00 0.09 0.26
0.0: 0.38 0.00 0.06 0.21
0.2: 0.02 0.00 0.00 0.01
1.2: 0.19 0.00 0.04 0.09
1.4: 0.46 0.00 0.10 0.22
1.6: 0.63 0.01 0.12 0.28
1.8: 0.61 0.03 0.11 0.26
2.0: 0.31 0.02 0.06 0.12
2.2: 0.02 0.00 0.00 0.01
2.4: 0.03 0.00 0.01 0.00
2.6: 0.66 0.09 0.14 0.03
2.8: 1.13 0.17 0.24 0.06
3.0: 0.38 0.06 0.08 0.03
3.2: 0.01 0.00 0.00 0.00
5.4: 0.01 0.00 0.00 0.00
5.6: 0.10 0.00 0.01 0.00
5.8: 0.25 0.00 0.02 0.01
6.0: 0.38 0.00 0.03 0.02
6.2: 0.30 0.00 0.03 0.02
6.4: 0.38 0.01 0.03 0.02
6.6: 0.42 0.01 0.03 0.01
6.8: 0.50 0.01 0.03 0.01
7.0: 0.31 0.00 0.02 0.01
7.2: 0.32 0.00 0.02 0.01
7.4: 0.38 0.00 0.02 0.01
7.6: 0.41 0.00 0.02 0.01
7.8: 0.46 0.00 0.03 0.01
8.0: 0.49 0.00 0.03 0.01
8.2: 0.60 0.00 0.03 0.01
8.4: 0.66 0.00 0.03 0.01
8.6: 0.75 0.01 0.03 0.01

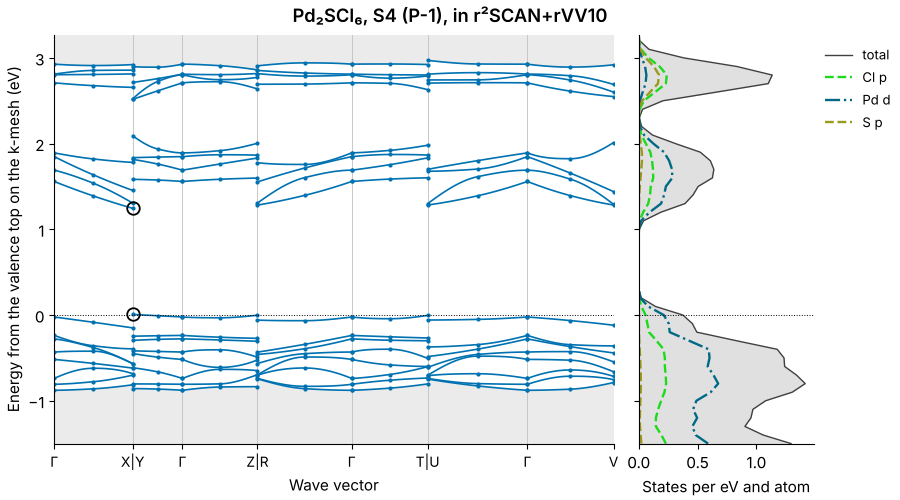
Bands and density of states of S4, in its cell of 18 atoms. The gap is 1.24 eV and indirect. The valence top lies at Y with most weight on Pd d, and the conduction bottom at X with most on Pd d. Dots are calculated levels and lines join them in order of energy; only 16 bands round the valence top were kept, and any others lie in the grey areas. Rings mark the band edges.

S5, an ordered state, has 36 atoms in the cell that was calculated.
Its relaxation, from the learned potential's structure, with the volume in Å³/atom, the pressure in GPa, the largest force in eV/Å and the energy in meV/atom above the last step's:
24.598 +0.94 0.388 +2.89
25.093 +0.66 0.384 +3.51
24.472 +0.04 0.074 +0.13
24.535 +0.07 0.037 0.00
Relaxed:
P-1; a 6.664, b 8.866, c 15.149, α 91.7, β 96.4, γ 96.2
Pd 2i 0.260 0.836 0.776
Pd 2i 0.992 0.290 0.821
Pd 2i 0.048 0.324 0.601
Pd 2i 0.761 0.837 0.777
S 2i 0.720 0.249 0.890
S 2i 0.317 0.285 0.537
Cl 2i 0.268 0.056 0.513
Cl 2i 0.251 0.924 0.027
Cl 2i 0.780 0.338 0.691
Cl 2i 0.266 0.359 0.736
Cl 2i 0.694 0.633 0.586
Cl 2i 0.741 0.436 0.973
Cl 2i 0.521 0.997 0.730
Cl 2i 0.822 0.292 0.475
Cl 2i 0.510 0.711 0.850
Cl 2i 0.999 0.677 0.823
Cl 2i 0.010 0.965 0.704
Cl 2i 0.218 0.243 0.939
Pd has 4 S/Cl at 2.19–2.38 Å; S–Cl contacts of 2.02–2.03 Å.
By those neighbours, the Pd polyhedra share edges with one another and form isolated groups and chains. All the bonds between cations and anions together form isolated groups and chains.

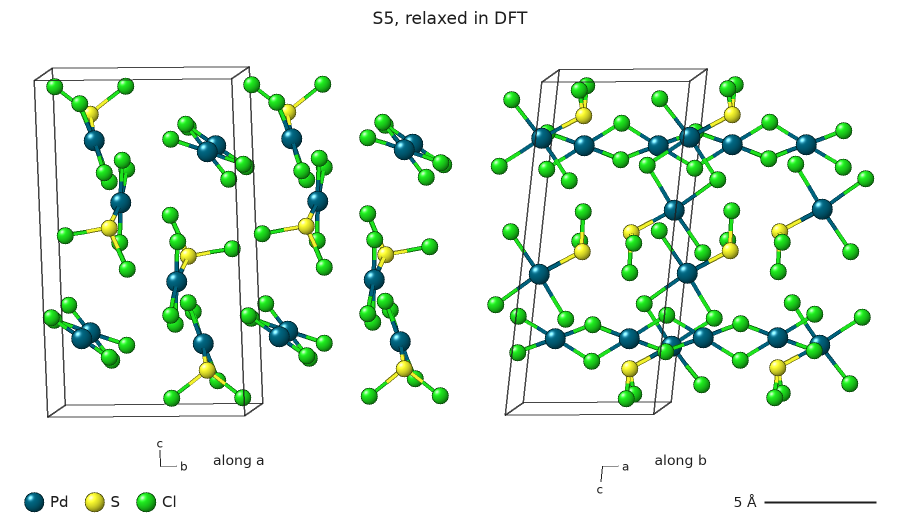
S5, relaxed in DFT, seen along a (left) and along b (right), with its conventional cell outlined.

Volume 24.54 Å³/atom. Energy +14.3 meV/atom above DFT's lowest, where the learned potential had +5.6 above its own lowest of these.
On the final k-mesh, 4×3×2, the largest force is 0.039 eV/Å.
The gap is 1.30 eV, and the smallest direct one 1.42 eV.
The valence top lies at k = (0.000, 0.333, 0.000) in the calculated cell's axes, and is 70% Pd d and 28% Cl p. Its inverse masses along x, y and z are 0.25, 0.12 and 0.15 per electron mass.
The conduction bottom lies at k = (0.500, 0.333, 0.500) in the calculated cell's axes, and is 71% Pd d and 26% Cl p. Its inverse masses along x, y and z are 0.02, 0.19 and 0.12 per electron mass.
The relaxation and the bands in r²SCAN+rVV10 took 3153 s on 16 CPU cores (AMD EPYC).
In our DFT code, on that code's own k-mesh, r²SCAN without rVV10 gives a gap of 1.39 eV and the hybrid with 21.8% exact exchange 3.34 eV. That share is 1/ε∞, with ε∞ = 4.60 from r²SCAN's linear response for S2, since this one's own ε∞ wasn't calculated. Adding the shift gives 3.25 eV.
The density of states per eV and atom, smeared by 0.1 eV, against the energy in eV from the valence top. An orbital's share counts only what lies in the atoms' spheres. Energies with no states are left out. Columns: total, S p, Cl p, Pd d.
-7.0: 0.03 0.00 0.01 0.00
-6.8: 0.53 0.06 0.12 0.01
-6.6: 0.64 0.08 0.14 0.02
-6.4: 0.54 0.07 0.09 0.05
-6.2: 0.46 0.06 0.07 0.05
-6.0: 0.06 0.01 0.01 0.01
-5.8: 0.21 0.00 0.05 0.03
-5.6: 0.53 0.02 0.11 0.09
-5.4: 0.97 0.04 0.20 0.20
-5.2: 0.82 0.03 0.17 0.20
-5.0: 0.54 0.01 0.13 0.11
-4.8: 0.42 0.01 0.10 0.10
-4.6: 0.79 0.01 0.20 0.17
-4.4: 0.73 0.01 0.20 0.11
-4.2: 0.53 0.01 0.16 0.05
-4.0: 0.54 0.00 0.15 0.08
-3.8: 0.96 0.00 0.27 0.16
-3.6: 0.81 0.00 0.23 0.13
-3.4: 1.02 0.00 0.30 0.16
-3.2: 1.24 0.00 0.37 0.20
-3.0: 1.19 0.00 0.37 0.19
-2.8: 1.09 0.01 0.35 0.16
-2.6: 1.25 0.01 0.42 0.18
-2.4: 1.27 0.00 0.43 0.21
-2.2: 1.01 0.00 0.30 0.24
-2.0: 1.09 0.01 0.29 0.33
-1.8: 0.82 0.01 0.23 0.24
-1.6: 0.73 0.01 0.13 0.33
-1.4: 1.22 0.02 0.22 0.55
-1.2: 1.38 0.02 0.23 0.68
-1.0: 0.81 0.01 0.14 0.39
-0.8: 0.91 0.01 0.16 0.42
-0.6: 1.70 0.01 0.27 0.83
-0.4: 1.44 0.01 0.24 0.71
-0.2: 1.28 0.01 0.24 0.61
0.0: 0.43 0.00 0.08 0.21
0.2: 0.01 0.00 0.00 0.01
1.2: 0.07 0.00 0.01 0.04
1.4: 0.29 0.00 0.06 0.14
1.6: 0.39 0.00 0.08 0.19
1.8: 0.60 0.02 0.12 0.26
2.0: 0.63 0.03 0.12 0.26
2.2: 0.22 0.01 0.04 0.09
2.4: 0.01 0.00 0.00 0.00
2.6: 0.20 0.03 0.04 0.01
2.8: 0.71 0.10 0.15 0.04
3.0: 0.79 0.12 0.15 0.05
3.2: 0.49 0.08 0.10 0.03
3.4: 0.03 0.01 0.01 0.00
5.6: 0.01 0.00 0.00 0.00
5.8: 0.04 0.00 0.00 0.00
6.0: 0.10 0.00 0.01 0.01
6.2: 0.26 0.00 0.02 0.01
6.4: 0.47 0.00 0.03 0.01
6.6: 0.41 0.00 0.03 0.01
6.8: 0.38 0.00 0.02 0.01
7.0: 0.62 0.00 0.04 0.01
7.2: 0.73 0.01 0.05 0.02
7.4: 0.57 0.01 0.04 0.01
7.6: 0.46 0.00 0.03 0.01
7.8: 0.40 0.00 0.03 0.01
8.0: 0.27 0.00 0.02 0.00
8.2: 0.44 0.00 0.02 0.01
8.4: 0.53 0.00 0.02 0.01
8.6: 0.55 0.00 0.03 0.01

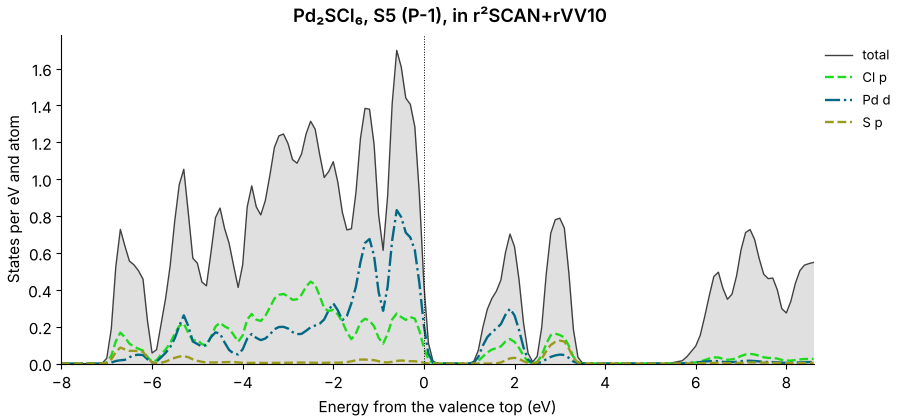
Density of states of S5, smeared by 0.1 eV. The gap on the k-mesh is 1.30 eV. The valence top has most weight on Pd d, and the conduction bottom on Pd d. No bands along a path were calculated for this cell of 36 atoms.

S6, an ordered state, has 18 atoms in the cell that was calculated.
Its relaxation, from the learned potential's structure, with the volume in Å³/atom, the pressure in GPa, the largest force in eV/Å and the energy in meV/atom above the last step's:
24.540 +0.96 0.433 +2.80
25.034 +0.66 0.431 +3.41
24.433 +0.11 0.023 +0.03
24.461 +0.09 0.011 0.00
Relaxed:
P-1; a 6.281, b 8.123, c 8.869, α 97.8, β 96.0, γ 98.1
Pd 1d 0.500 0.000 0.000
Pd 2i 0.490 0.622 0.175
Pd 1a 0.000 0.000 0.000
S 2i 0.777 0.366 0.683
Cl 2i 0.743 0.815 0.333
Cl 2i 0.801 0.182 0.127
Cl 2i 0.286 0.042 0.195
Cl 2i 0.713 0.180 0.503
Cl 2i 0.254 0.414 0.000
Cl 2i 0.772 0.573 0.576
Pd has 4 S/Cl at 2.20–2.37 Å; S–Cl contacts of 2.01–2.05 Å.
By those neighbours, the Pd polyhedra share edges with one another and form isolated groups and chains. All the bonds between cations and anions together form isolated groups and chains.

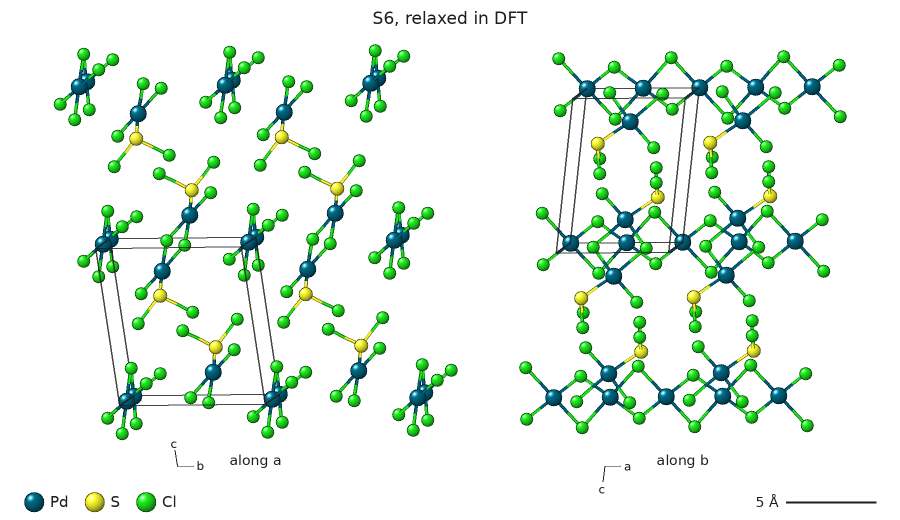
S6, relaxed in DFT, seen along a (left) and along b (right), with its conventional cell outlined.

Volume 24.46 Å³/atom. Energy +11.9 meV/atom above DFT's lowest, where the learned potential had +5.8 above its own lowest of these.
On the final k-mesh, 4×3×3, the largest force is 0.011 eV/Å.
The gap is 1.40 eV, and the smallest direct one 1.54 eV.
The valence top lies at X, and is 84% Pd d and 13% Cl p. Its inverse masses along x, y and z are 0.65, 0.39 and 0.16 per electron mass.
The conduction bottom lies at k = (0.250, -0.333, 0.333) in the calculated cell's axes, and is 66% Pd d and 32% Cl p. Its inverse masses along x, y and z are 0.51, 0.03 and 0.25 per electron mass.
The relaxation and the bands in r²SCAN+rVV10 took 825 s on 16 CPU cores (AMD EPYC).
In our DFT code, on that code's own k-mesh, r²SCAN without rVV10 gives a gap of 1.39 eV and the hybrid with 21.8% exact exchange 3.41 eV. That share is 1/ε∞, with ε∞ = 4.60 from r²SCAN's linear response for S2, since this one's own ε∞ wasn't calculated. Adding the shift gives 3.42 eV.
The bands nearest the valence top, in eV from it:
Γ: -0.61 -0.53 -0.52 -0.38 -0.35 -0.27 -0.12 -0.02 1.53 1.75 1.86 2.04 2.69 2.74 3.17 3.27
X: -0.68 -0.56 -0.48 -0.33 -0.29 -0.27 -0.14 0.01 1.55 1.76 2.00 2.07 2.64 2.66 3.06 3.17
Y: -0.67 -0.61 -0.47 -0.38 -0.36 -0.20 -0.18 -0.09 1.50 1.80 2.00 2.05 2.67 2.73 2.96 3.11
Z: -0.73 -0.67 -0.55 -0.53 -0.45 -0.39 -0.35 -0.16 1.46 1.49 1.72 1.92 2.71 2.80 3.14 3.29
R_2: -0.70 -0.69 -0.64 -0.54 -0.37 -0.30 -0.25 -0.14 1.48 1.48 1.80 1.83 2.65 2.82 3.06 3.27
T_2: -0.74 -0.67 -0.66 -0.61 -0.37 -0.36 -0.28 -0.28 1.46 1.49 1.85 1.99 2.65 2.79 2.97 3.14
U_2: -0.70 -0.64 -0.64 -0.46 -0.38 -0.38 -0.31 -0.16 1.47 1.47 1.76 2.06 2.69 2.69 3.08 3.21
V_2: -0.64 -0.47 -0.40 -0.36 -0.30 -0.26 -0.16 -0.07 1.54 1.79 1.91 2.03 2.62 2.78 3.11 3.15
0.5 of the way from Γ to X: -0.64 -0.54 -0.50 -0.34 -0.31 -0.30 -0.12 -0.01 1.54 1.76 1.92 2.05 2.67 2.71 3.11 3.22
0.5 of the way from Y to Γ: -0.63 -0.58 -0.48 -0.36 -0.36 -0.23 -0.16 -0.06 1.52 1.78 1.91 2.05 2.68 2.72 3.08 3.19
0.5 of the way from Γ to Z: -0.64 -0.58 -0.51 -0.47 -0.36 -0.33 -0.18 -0.13 1.44 1.68 1.83 1.95 2.71 2.77 3.15 3.29
0.5 of the way from R_2 to Γ: -0.73 -0.54 -0.47 -0.43 -0.32 -0.31 -0.18 -0.13 1.45 1.73 1.85 2.03 2.65 2.73 3.02 3.14
0.5 of the way from Γ to T_2: -0.71 -0.60 -0.49 -0.44 -0.37 -0.31 -0.20 -0.15 1.45 1.76 1.82 1.93 2.67 2.76 3.07 3.23
0.5 of the way from U_2 to Γ: -0.66 -0.61 -0.52 -0.43 -0.34 -0.31 -0.15 -0.14 1.45 1.76 1.82 1.95 2.69 2.74 3.08 3.25
0.5 of the way from Γ to V_2: -0.62 -0.59 -0.46 -0.34 -0.32 -0.22 -0.17 -0.05 1.53 1.77 1.89 2.03 2.66 2.74 3.14 3.22
The density of states per eV and atom, smeared by 0.1 eV, against the energy in eV from the valence top. An orbital's share counts only what lies in the atoms' spheres. Energies with no states are left out. Columns: total, S p, Cl p, Pd d.
-7.0: 0.08 0.01 0.02 0.00
-6.8: 0.75 0.09 0.17 0.03
-6.6: 0.47 0.06 0.10 0.02
-6.4: 0.64 0.09 0.11 0.06
-6.2: 0.27 0.04 0.04 0.03
-6.0: 0.01 0.00 0.00 0.00
-5.8: 0.13 0.00 0.03 0.02
-5.6: 0.48 0.02 0.10 0.08
-5.4: 0.65 0.04 0.13 0.10
-5.2: 1.00 0.03 0.22 0.22
-5.0: 0.98 0.02 0.23 0.25
-4.8: 0.80 0.01 0.19 0.20
-4.6: 0.62 0.01 0.16 0.12
-4.4: 0.61 0.01 0.17 0.08
-4.2: 0.63 0.01 0.17 0.10
-4.0: 0.64 0.00 0.19 0.08
-3.8: 0.62 0.00 0.18 0.09
-3.6: 0.85 0.00 0.24 0.14
-3.4: 1.12 0.00 0.33 0.18
-3.2: 1.32 0.01 0.39 0.22
-3.0: 1.25 0.01 0.38 0.20
-2.8: 1.01 0.00 0.33 0.14
-2.6: 1.03 0.00 0.34 0.15
-2.4: 1.04 0.00 0.33 0.20
-2.2: 1.12 0.00 0.32 0.30
-2.0: 1.41 0.01 0.40 0.39
-1.8: 0.89 0.01 0.24 0.27
-1.6: 0.99 0.02 0.19 0.41
-1.4: 1.04 0.02 0.17 0.50
-1.2: 1.20 0.01 0.20 0.58
-1.0: 1.00 0.01 0.17 0.46
-0.8: 1.12 0.01 0.21 0.51
-0.6: 1.28 0.02 0.23 0.59
-0.4: 1.48 0.01 0.28 0.70
-0.2: 1.22 0.01 0.21 0.63
0.0: 0.26 0.00 0.03 0.16
0.2: 0.01 0.00 0.00 0.01
1.2: 0.02 0.00 0.00 0.01
1.4: 0.42 0.00 0.09 0.20
1.6: 0.40 0.01 0.08 0.18
1.8: 0.75 0.03 0.14 0.32
2.0: 0.56 0.02 0.11 0.24
2.2: 0.07 0.00 0.01 0.03
2.4: 0.02 0.00 0.00 0.00
2.6: 0.50 0.07 0.11 0.02
2.8: 0.58 0.09 0.13 0.03
3.0: 0.44 0.07 0.09 0.02
3.2: 0.59 0.10 0.12 0.04
3.4: 0.09 0.01 0.02 0.01
5.6: 0.02 0.00 0.00 0.00
5.8: 0.14 0.00 0.01 0.00
6.0: 0.36 0.00 0.02 0.01
6.2: 0.44 0.00 0.03 0.02
6.4: 0.56 0.01 0.04 0.02
6.6: 0.52 0.01 0.04 0.02
6.8: 0.36 0.00 0.03 0.01
7.0: 0.31 0.00 0.02 0.01
7.2: 0.11 0.00 0.01 0.00
7.4: 0.29 0.00 0.02 0.01
7.6: 0.29 0.00 0.02 0.01
7.8: 0.37 0.00 0.02 0.01
8.0: 0.50 0.00 0.02 0.01
8.2: 0.65 0.00 0.03 0.01
8.4: 0.55 0.00 0.02 0.01
8.6: 0.53 0.00 0.02 0.01
8.8: 0.64 0.00 0.03 0.01
9.0: 0.69 0.00 0.03 0.01

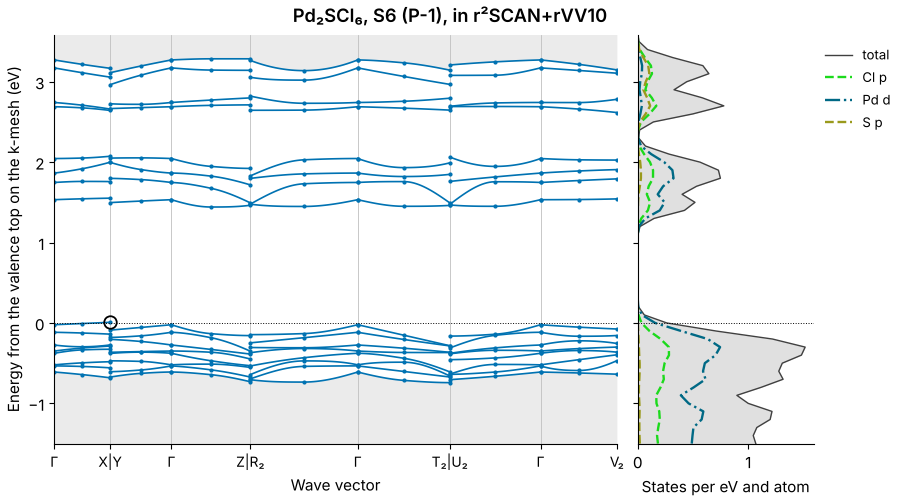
Bands and density of states of S6, in its cell of 18 atoms. The gap is 1.40 eV and indirect. The valence top lies at X with most weight on Pd d, and the conduction bottom at k = (0.25, -0.33, 0.33) in the calculated cell's axes with most on Pd d. Dots are calculated levels and lines join them in order of energy; only 16 bands round the valence top were kept, and any others lie in the grey areas. A ring marks the valence top.

S7, an ordered state, has 36 atoms in the cell that was calculated.
Its relaxation, from the learned potential's structure, with the volume in Å³/atom, the pressure in GPa, the largest force in eV/Å and the energy in meV/atom above the last step's:
24.289 +0.94 0.415 +3.63
23.806 +1.26 0.419 +3.73
24.132 +0.16 0.089 +0.23
24.100 +0.07 0.051 +0.06
24.121 +0.10 0.020 0.00
Relaxed:
P-1; a 6.288, b 7.274, c 9.725, α 82.1, β 80.2, γ 88.4
Pd 1e 0.500 0.500 0.000
Pd 2i 0.992 0.685 0.367
Pd 1c 0.000 0.500 0.000
S 2i 0.275 0.125 0.677
Cl 2i 0.247 0.826 0.194
Cl 2i 0.222 0.314 0.129
Cl 2i 0.297 0.520 0.821
Cl 2i 0.233 0.000 0.877
Cl 2i 0.746 0.525 0.552
Cl 2i 0.230 0.912 0.568
Pd has 4 S/Cl at 2.20–2.37 Å; S–Cl contacts of 2.01–2.05 Å.
By those neighbours, the Pd polyhedra share edges with one another and form isolated groups and chains. All the bonds between cations and anions together form isolated groups and chains.

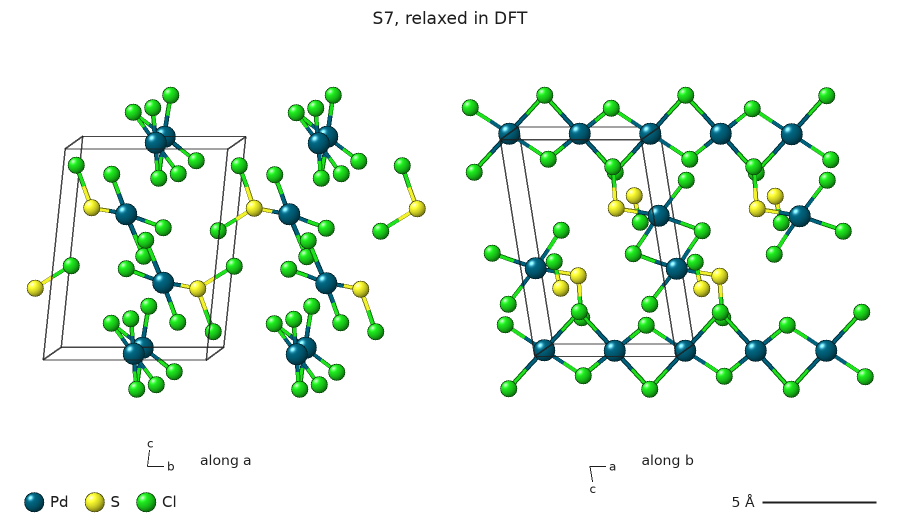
S7, relaxed in DFT, seen along a (left) and along b (right), with its conventional cell outlined.

Volume 24.12 Å³/atom. Energy +9.5 meV/atom above DFT's lowest, where the learned potential had +6.0 above its own lowest of these.
On the final k-mesh, 4×2×2, the largest force is 0.021 eV/Å.
The gap is 1.32 eV, and the smallest direct one 1.41 eV.
The valence top lies at k = (0.000, 0.000, 0.000) in the calculated cell's axes, and is 75% Pd d and 23% Cl p. Its inverse masses along x, y and z are 0.37, 0.22 and 0.34 per electron mass.
The conduction bottom lies at k = (0.500, 0.000, 0.000) in the calculated cell's axes, and is 64% Pd d, 28% Cl p and 4% S p. Its inverse masses along x, y and z are -0.58, 1.40 and 0.33 per electron mass.
The relaxation and the bands in r²SCAN+rVV10 took 3241 s on 16 CPU cores (AMD EPYC).
In our DFT code, on that code's own k-mesh, r²SCAN without rVV10 gives a gap of 1.32 eV and the hybrid with 21.8% exact exchange 3.25 eV. That share is 1/ε∞, with ε∞ = 4.60 from r²SCAN's linear response for S2, since this one's own ε∞ wasn't calculated. Adding the shift gives 3.25 eV.
The density of states per eV and atom, smeared by 0.1 eV, against the energy in eV from the valence top. An orbital's share counts only what lies in the atoms' spheres. Energies with no states are left out. Columns: total, S p, Cl p, Pd d.
-7.2: 0.14 0.02 0.03 0.00
-7.0: 0.75 0.09 0.17 0.02
-6.8: 0.61 0.08 0.12 0.04
-6.6: 0.49 0.07 0.08 0.05
-6.4: 0.21 0.03 0.03 0.02
-6.2: 0.01 0.00 0.00 0.00
-6.0: 0.13 0.01 0.02 0.02
-5.8: 0.49 0.03 0.09 0.08
-5.6: 0.61 0.03 0.12 0.10
-5.4: 0.63 0.03 0.13 0.11
-5.2: 0.93 0.01 0.22 0.25
-5.0: 1.00 0.01 0.24 0.25
-4.8: 0.64 0.01 0.16 0.14
-4.6: 0.64 0.01 0.17 0.09
-4.4: 0.56 0.01 0.15 0.08
-4.2: 0.65 0.00 0.18 0.10
-4.0: 0.78 0.00 0.24 0.09
-3.8: 0.87 0.00 0.25 0.12
-3.6: 1.22 0.01 0.35 0.21
-3.4: 1.14 0.00 0.33 0.20
-3.2: 1.03 0.00 0.31 0.17
-3.0: 1.12 0.01 0.36 0.17
-2.8: 1.10 0.00 0.36 0.17
-2.6: 1.24 0.00 0.40 0.24
-2.4: 1.08 0.00 0.31 0.27
-2.2: 1.22 0.01 0.35 0.33
-2.0: 0.92 0.01 0.28 0.21
-1.8: 0.79 0.02 0.17 0.29
-1.6: 1.16 0.02 0.22 0.48
-1.4: 1.08 0.02 0.20 0.48
-1.2: 0.87 0.01 0.12 0.48
-1.0: 1.30 0.01 0.19 0.66
-0.8: 1.39 0.01 0.23 0.68
-0.6: 1.18 0.01 0.22 0.55
-0.4: 0.92 0.00 0.17 0.46
-0.2: 0.74 0.00 0.13 0.39
0.0: 0.33 0.00 0.05 0.18
0.2: 0.01 0.00 0.00 0.01
1.2: 0.10 0.00 0.02 0.05
1.4: 0.63 0.01 0.13 0.29
1.6: 0.64 0.03 0.12 0.27
1.8: 0.59 0.02 0.12 0.26
2.0: 0.26 0.01 0.05 0.10
2.2: 0.36 0.05 0.07 0.02
2.4: 0.56 0.08 0.12 0.04
2.6: 0.22 0.03 0.04 0.02
2.8: 0.39 0.07 0.07 0.02
3.0: 0.62 0.10 0.13 0.04
3.2: 0.07 0.01 0.02 0.01
5.4: 0.01 0.00 0.00 0.00
5.6: 0.01 0.00 0.00 0.00
5.8: 0.05 0.00 0.00 0.00
6.0: 0.13 0.00 0.01 0.01
6.2: 0.42 0.00 0.03 0.01
6.4: 0.50 0.00 0.03 0.01
6.6: 0.46 0.00 0.03 0.01
6.8: 0.54 0.00 0.04 0.01
7.0: 0.68 0.01 0.05 0.02
7.2: 0.45 0.00 0.03 0.01
7.4: 0.38 0.00 0.02 0.01
7.6: 0.50 0.00 0.03 0.01
7.8: 0.53 0.00 0.04 0.01
8.0: 0.54 0.00 0.03 0.01
8.2: 0.37 0.00 0.02 0.01
8.4: 0.51 0.00 0.02 0.01

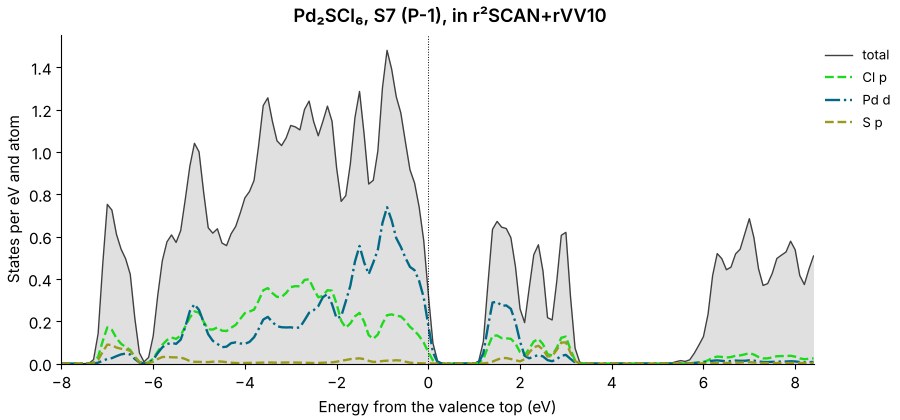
Density of states of S7, smeared by 0.1 eV. The gap on the k-mesh is 1.32 eV. The valence top has most weight on Pd d, and the conduction bottom on Pd d. No bands along a path were calculated for this cell of 36 atoms.

S8, an ordered state, has 18 atoms in the cell that was calculated.
Its relaxation, from the learned potential's structure, with the volume in Å³/atom, the pressure in GPa, the largest force in eV/Å and the energy in meV/atom above the last step's:
24.383 +0.96 0.422 +3.18
23.898 +1.31 0.430 +3.35
24.219 +0.08 0.026 +0.07
24.217 +0.11 0.018 0.00
Relaxed:
P-1; a 6.666, b 7.303, c 9.700, α 100.2, β 109.6, γ 91.5
Pd 1g 0.000 0.500 0.500
Pd 2i 0.484 0.883 0.326
Pd 1h 0.500 0.500 0.500
S 2i 0.212 0.787 0.119
Cl 2i 0.736 0.459 0.991
Cl 2i 0.760 0.041 0.020
Cl 2i 0.243 0.004 0.441
Cl 2i 0.161 0.452 0.320
Cl 2i 0.260 0.207 0.773
Cl 2i 0.332 0.646 0.659
Pd has 4 S/Cl at 2.20–2.37 Å; S–Cl contacts of 2.02–2.04 Å.
By those neighbours, the Pd polyhedra share edges with one another and form isolated groups and chains. All the bonds between cations and anions together form isolated groups and chains.

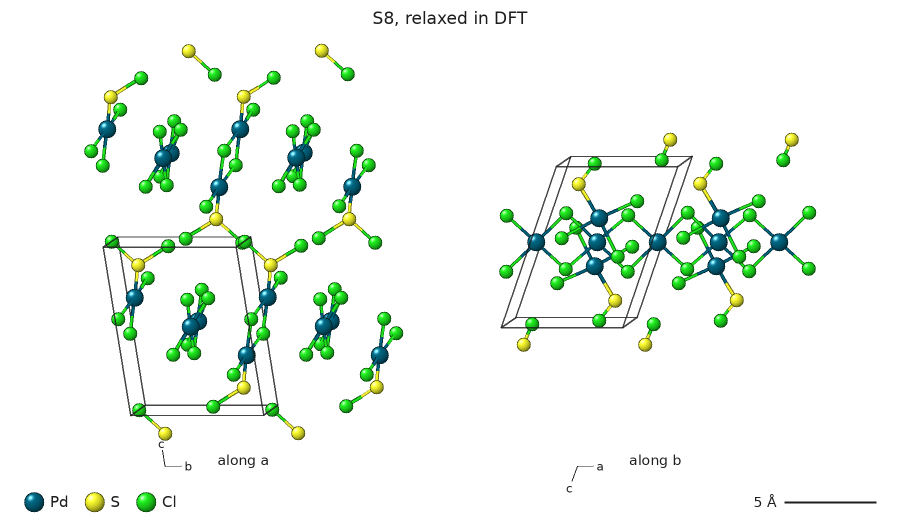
S8, relaxed in DFT, seen along a (left) and along b (right), with its conventional cell outlined.

Volume 24.22 Å³/atom. Energy +10.0 meV/atom above DFT's lowest, where the learned potential had +6.3 above its own lowest of these.
On the final k-mesh, 4×3×3, the largest force is 0.017 eV/Å.
The gap is 1.27 eV, and the smallest direct one 1.36 eV.
The valence top lies at Z, and is 72% Pd d and 27% Cl p. Its inverse masses along x, y and z are 0.45, 0.59 and 0.15 per electron mass.
The conduction bottom lies at k = (0.500, 0.333, 0.333) in the calculated cell's axes, and is 70% Pd d and 27% Cl p. Its inverse masses along x, y and z are 1.20, 0.04 and 0.20 per electron mass.
The relaxation and the bands in r²SCAN+rVV10 took 1469 s on 16 CPU cores (AMD EPYC).
In our DFT code, on that code's own k-mesh, r²SCAN without rVV10 gives a gap of 1.34 eV and the hybrid with 21.8% exact exchange 3.29 eV. That share is 1/ε∞, with ε∞ = 4.60 from r²SCAN's linear response for S2, since this one's own ε∞ wasn't calculated. Adding the shift gives 3.22 eV.
The bands nearest the valence top, in eV from it:
Γ: -0.82 -0.71 -0.62 -0.37 -0.30 -0.26 -0.20 -0.02 1.70 1.80 1.99 2.02 2.81 2.93 3.05 3.10
X: -0.72 -0.59 -0.41 -0.38 -0.31 -0.26 -0.20 -0.04 1.70 1.79 1.97 2.22 2.79 2.84 2.93 2.99
Y: -0.71 -0.58 -0.54 -0.47 -0.46 -0.31 -0.25 -0.07 1.30 1.32 1.46 2.00 2.79 3.03 3.06 3.21
Z: -0.69 -0.65 -0.53 -0.31 -0.28 -0.26 -0.14 0.01 1.69 1.78 1.90 2.25 2.74 2.80 2.96 2.96
R_2: -0.75 -0.67 -0.62 -0.39 -0.32 -0.28 -0.17 -0.12 1.30 1.31 1.77 1.94 2.72 2.90 3.04 3.21
T_2: -0.72 -0.60 -0.55 -0.54 -0.42 -0.20 -0.20 -0.07 1.30 1.32 1.71 2.15 2.70 2.77 2.96 3.07
U_2: -0.80 -0.57 -0.42 -0.31 -0.29 -0.24 -0.15 -0.01 1.70 1.79 1.96 1.97 2.80 2.90 3.05 3.11
V_2: -0.76 -0.70 -0.64 -0.59 -0.29 -0.24 -0.20 -0.16 1.30 1.30 1.85 1.97 2.80 2.95 2.98 3.02
0.5 of the way from Γ to X: -0.77 -0.72 -0.49 -0.34 -0.30 -0.26 -0.16 -0.07 1.70 1.80 1.98 2.11 2.82 2.92 2.96 3.04
0.5 of the way from Y to Γ: -0.70 -0.66 -0.54 -0.45 -0.36 -0.28 -0.19 -0.08 1.47 1.59 1.72 2.01 2.81 2.98 3.06 3.15
0.5 of the way from Γ to Z: -0.75 -0.68 -0.56 -0.33 -0.30 -0.26 -0.18 -0.01 1.69 1.79 1.94 2.12 2.78 2.90 3.00 3.02
0.5 of the way from R_2 to Γ: -0.75 -0.66 -0.43 -0.42 -0.35 -0.25 -0.18 -0.09 1.48 1.58 1.86 1.98 2.79 2.90 3.03 3.17
0.5 of the way from Γ to T_2: -0.77 -0.66 -0.53 -0.44 -0.35 -0.24 -0.17 -0.08 1.48 1.58 1.85 2.03 2.77 2.90 3.02 3.05
0.5 of the way from U_2 to Γ: -0.79 -0.70 -0.48 -0.33 -0.29 -0.26 -0.15 -0.06 1.70 1.79 1.98 2.00 2.83 2.88 3.05 3.11
0.5 of the way from Γ to V_2: -0.71 -0.65 -0.54 -0.46 -0.31 -0.28 -0.17 -0.13 1.47 1.58 1.89 1.95 2.79 2.99 3.03 3.05
The density of states per eV and atom, smeared by 0.1 eV, against the energy in eV from the valence top. An orbital's share counts only what lies in the atoms' spheres. Energies with no states are left out. Columns: total, S p, Cl p, Pd d.
-7.0: 0.03 0.00 0.01 0.00
-6.8: 0.51 0.06 0.12 0.02
-6.6: 0.86 0.10 0.18 0.04
-6.4: 0.59 0.08 0.10 0.05
-6.2: 0.23 0.03 0.04 0.02
-6.0: 0.04 0.00 0.01 0.00
-5.8: 0.26 0.02 0.05 0.03
-5.6: 0.57 0.03 0.12 0.09
-5.4: 0.67 0.02 0.15 0.14
-5.2: 0.89 0.03 0.19 0.23
-5.0: 0.65 0.02 0.15 0.14
-4.8: 0.66 0.01 0.16 0.16
-4.6: 0.70 0.01 0.18 0.15
-4.4: 0.61 0.01 0.17 0.10
-4.2: 0.61 0.01 0.18 0.07
-4.0: 0.68 0.00 0.19 0.11
-3.8: 0.94 0.00 0.27 0.15
-3.6: 0.80 0.00 0.23 0.12
-3.4: 1.12 0.00 0.34 0.15
-3.2: 1.06 0.01 0.32 0.16
-3.0: 1.25 0.01 0.37 0.23
-2.8: 1.09 0.01 0.33 0.20
-2.6: 0.98 0.00 0.33 0.15
-2.4: 1.26 0.01 0.43 0.20
-2.2: 1.18 0.01 0.39 0.22
-2.0: 1.18 0.01 0.33 0.33
-1.8: 0.91 0.01 0.21 0.34
-1.6: 1.01 0.01 0.16 0.49
-1.4: 1.25 0.02 0.21 0.59
-1.2: 1.32 0.02 0.24 0.60
-1.0: 0.97 0.02 0.17 0.43
-0.8: 1.11 0.02 0.20 0.49
-0.6: 1.07 0.02 0.19 0.49
-0.4: 1.16 0.01 0.21 0.58
-0.2: 1.31 0.01 0.23 0.68
0.0: 0.44 0.00 0.07 0.24
0.2: 0.01 0.00 0.00 0.01
1.2: 0.13 0.00 0.03 0.07
1.4: 0.38 0.00 0.08 0.18
1.6: 0.49 0.00 0.10 0.23
1.8: 0.52 0.02 0.10 0.23
2.0: 0.46 0.03 0.08 0.18
2.2: 0.22 0.01 0.04 0.08
2.4: 0.01 0.00 0.00 0.00
2.6: 0.11 0.02 0.02 0.01
2.8: 0.78 0.11 0.17 0.04
3.0: 1.03 0.16 0.22 0.06
3.2: 0.30 0.05 0.07 0.02
3.4: 0.01 0.00 0.00 0.00
5.4: 0.01 0.00 0.00 0.00
5.6: 0.09 0.00 0.01 0.00
5.8: 0.45 0.01 0.03 0.02
6.0: 0.26 0.00 0.02 0.01
6.2: 0.19 0.00 0.02 0.01
6.4: 0.27 0.00 0.02 0.01
6.6: 0.39 0.00 0.03 0.01
6.8: 0.42 0.00 0.03 0.01
7.0: 0.37 0.00 0.03 0.01
7.2: 0.45 0.00 0.03 0.01
7.4: 0.37 0.00 0.03 0.01
7.6: 0.26 0.00 0.02 0.00
7.8: 0.36 0.00 0.02 0.01
8.0: 0.42 0.00 0.02 0.01
8.2: 0.45 0.00 0.02 0.01
8.4: 0.55 0.00 0.02 0.01
8.6: 0.66 0.00 0.03 0.01
8.8: 0.60 0.00 0.02 0.01

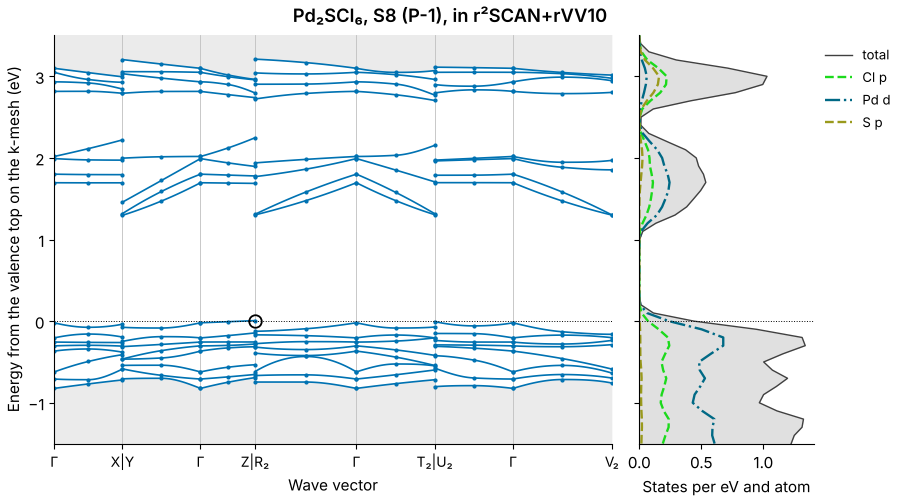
Bands and density of states of S8, in its cell of 18 atoms. The gap is 1.27 eV and indirect. The valence top lies at Z with most weight on Pd d, and the conduction bottom at k = (0.50, 0.33, 0.33) in the calculated cell's axes with most on Pd d. Dots are calculated levels and lines join them in order of energy; only 16 bands round the valence top were kept, and any others lie in the grey areas. A ring marks the valence top.
